# The search for the structures of MgGa2Ge20

MgGa2Ge20 is treated as an alloy, with no charges. A search relaxed 34190 starts, in cells of up to 46 atoms, and found 4403 distinct states, numbered from the lowest. These energies come from a learned interatomic potential, not from DFT, and are for static structures at zero pressure. They are in meV per atom above the lowest state. A structure is given by its space group, its conventional cell in Å and degrees, and one atom of each site, with its Wyckoff position and fractional coordinates. Wave vectors and meshes refer to the primitive cell that was calculated, which isn't always the one printed. An atom's neighbours are those within 1.2 times the distance of its nearest, with each distance scaled by the two atoms' covalent radii, and any within the sum of those radii.

## The course of the search

Of the states, 9 lie within 5 meV/atom of the lowest, 31 within 10, 290 within 25, 1134 within 50 and 2924 within 100. After the first search, 3 more lineages each began from starts of their own, and then all were merged. Before the merger the first search ended at 0.0 meV/atom, and the others at +51.3, +51.5 and +1.5. No start reached the lowest state directly: it came from changing or reordering another, so a lower state may well exist. Within 50 meV/atom of it, starts reached 1125 states, 792 of them only once and 101 twice. By the Chao1 estimate about 3071 more in that range were missed.

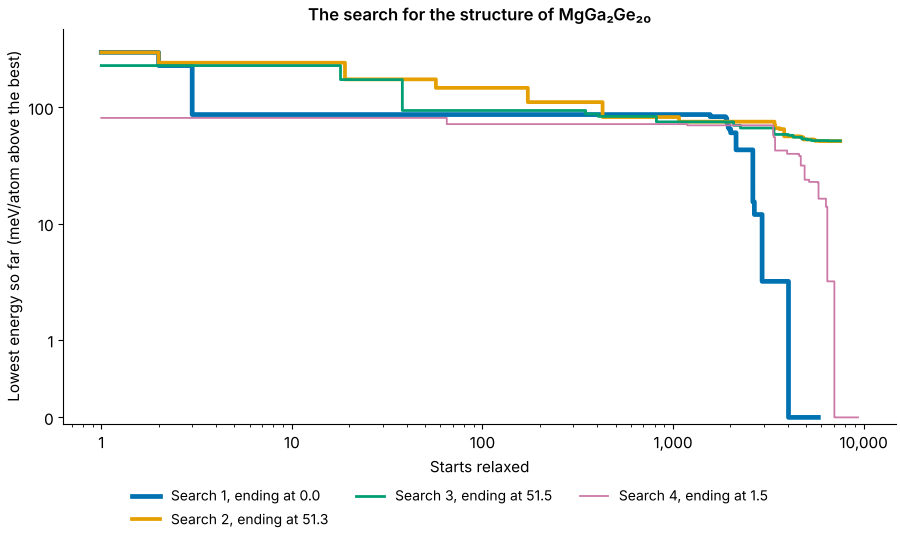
The lowest energy against the number of starts in 4 independent searches, which ended at 0.0, 51.3, 51.5 and 1.5 meV/atom above the lowest state. The curves use each state's final energy, so a curve can fall below the end that its search recorded. They were then merged, and 3,960 more starts, not shown, found nothing lower. The energy axis is linear up to 1 meV/atom and logarithmic above.

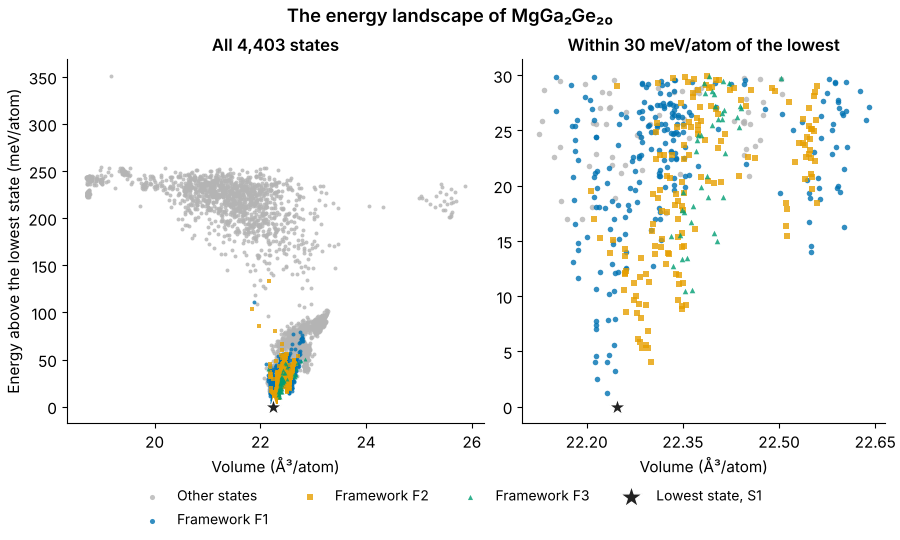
The energy and volume of the 4,403 states that the search relaxed fully, of which 483 lie within 30 meV/atom of the lowest. The lowest, S1, has space group R3m and 22.25 Å³/atom. Only the lower starts were followed to the end, so high states are under-counted. A framework's colour marks any state that loosely matches its geometry, in a cell of any size.

## The low-lying structures

S1, with 23 atoms in the cell that was calculated:
R3m; a 4.033, b 4.033, c 108.967, α 90.0, β 90.0, γ 120.0
Mg 3a 0.000 0.000 0.094
Ga 3a 0.333 0.667 0.114
Ga 3a 0.333 0.667 0.073
Ge 3a 0.000 0.000 0.316
Ge 3a 0.000 0.000 0.256
Ge 3a 0.333 0.667 0.204
Ge 3a 0.000 0.000 0.167
Ge 3a 0.667 0.333 0.106
Ge 3a 0.333 0.667 0.050
Ge 3a 0.667 0.333 0.081
Ge 3a 0.333 0.667 0.137
Ge 3a 0.667 0.333 0.174
Ge 3a 0.000 0.000 0.144
Ge 3a 0.000 0.000 0.020
Ge 3a 0.000 0.000 0.043
Ge 3a 0.333 0.667 0.324
Ge 3a 0.000 0.000 0.234
Ge 3a 0.667 0.333 0.013
Ge 3a 0.667 0.333 0.264
Ge 3a 0.667 0.333 0.287
Ge 3a 0.000 0.000 0.294
Ge 3a 0.667 0.333 0.197
Ge 3a 0.333 0.667 0.227
Mg has 12 neighbours at 2.72–3.25 Å; Ga has 4 neighbours at 2.45–2.48 Å; Ge has 4 or 7 neighbours at 2.45–2.80 Å.
Volume 22.25 Å³/atom. Energy 0.0 meV/atom.

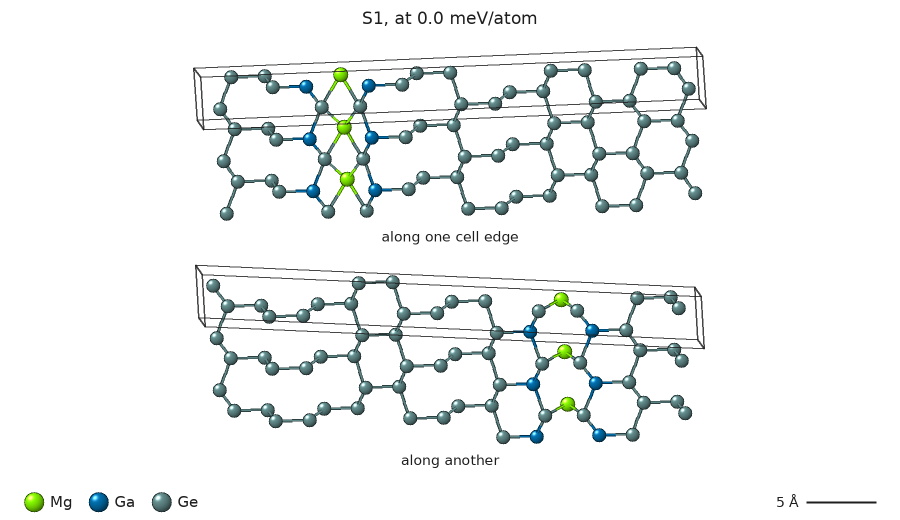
S1, at 0.0 meV/atom, seen along one cell edge (above) and along another (below), with its smallest cell outlined.

S2, with 46 atoms in the cell that was calculated:
Cm; a 6.987, b 4.033, c 72.618, α 90.0, β 91.8, γ 90.0
Mg 2a 0.939 0.500 0.359
Mg 2a 0.938 0.000 0.860
Ga 2a 0.761 0.000 0.328
Ga 2a 0.782 0.000 0.391
Ga 2a 0.098 0.500 0.839
Ga 2a 0.282 0.000 0.890
Ge 2a 0.828 0.500 0.025
Ge 2a 0.858 0.500 0.115
Ge 2a 0.716 0.000 0.194
Ge 2a 0.902 0.500 0.250
Ge 2a 0.099 0.000 0.340
Ge 2a 0.794 0.000 0.424
Ge 2a 0.112 0.000 0.379
Ge 2a 0.750 0.000 0.294
Ge 2a 0.065 0.000 0.238
Ge 2a 0.913 0.500 0.283
Ge 2a 0.976 0.500 0.469
Ge 2a 0.965 0.500 0.436
Ge 2a 0.657 0.000 0.014
Ge 2a 0.869 0.500 0.149
Ge 2a 0.147 0.000 0.480
Ge 2a 0.021 0.000 0.104
Ge 2a 0.009 0.000 0.070
Ge 2a 0.839 0.500 0.059
Ge 2a 0.053 0.000 0.205
Ge 2a 0.706 0.000 0.160
Ge 2a 0.828 0.000 0.525
Ge 2a 0.857 0.000 0.615
Ge 2a 0.216 0.000 0.694
Ge 2a 0.901 0.000 0.750
Ge 2a 0.261 0.000 0.829
Ge 2a 0.293 0.000 0.924
Ge 2a 0.111 0.500 0.878
Ge 2a 0.250 0.000 0.795
Ge 2a 0.064 0.500 0.739
Ge 2a 0.913 0.000 0.784
Ge 2a 0.476 0.500 0.969
Ge 2a 0.464 0.500 0.935
Ge 2a 0.158 0.000 0.514
Ge 2a 0.868 0.000 0.649
Ge 2a 0.146 0.500 0.980
Ge 2a 0.020 0.500 0.604
Ge 2a 0.009 0.500 0.570
Ge 2a 0.839 0.000 0.559
Ge 2a 0.053 0.500 0.705
Ge 2a 0.205 0.000 0.660
Mg has 9 or 12 neighbours at 2.67–3.25 Å (uncounted ones from 3.24); Ga has 4 or 7 neighbours at 2.44–2.83 Å; Ge has 4 or 7 neighbours at 2.44–2.83 Å.
Volume 22.23 Å³/atom. Energy +1.3 meV/atom.

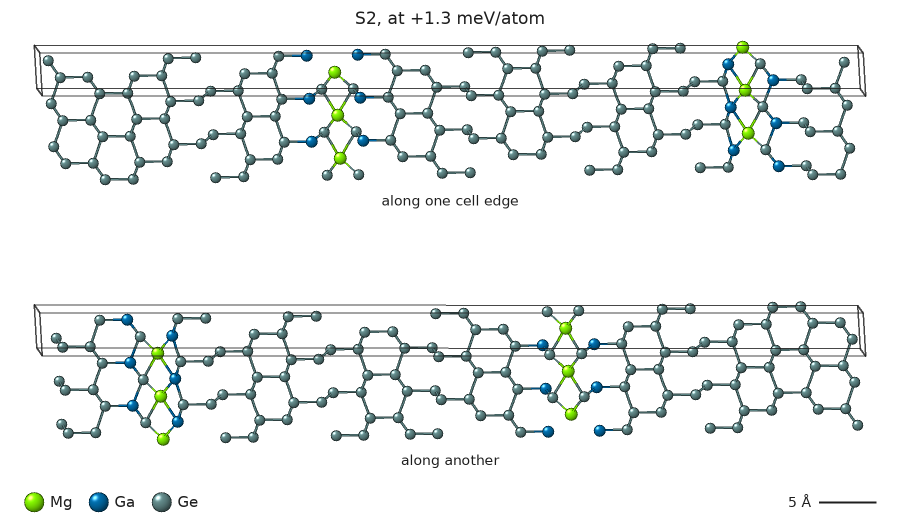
S2, at +1.3 meV/atom, seen along one cell edge (above) and along another (below), with its smallest cell outlined.

S3, with 23 atoms in the cell that was calculated:
Cm; a 6.987, b 4.033, c 36.338, α 90.0, β 93.7, γ 90.0
Mg 2a 0.353 0.500 0.283
Ga 2a 0.207 0.000 0.344
Ga 2a 0.506 0.000 0.241
Ge 2a 0.578 0.500 0.952
Ge 2a 0.517 0.500 0.771
Ge 2a 0.798 0.500 0.614
Ge 2a 0.427 0.500 0.502
Ge 2a 0.532 0.000 0.319
Ge 2a 0.144 0.000 0.153
Ge 2a 0.166 0.000 0.221
Ge 2a 0.230 0.000 0.412
Ge 2a 0.601 0.000 0.524
Ge 2a 0.404 0.500 0.434
Ge 2a 0.281 0.500 0.064
Ge 2a 0.304 0.500 0.131
Ge 2a 0.918 0.500 0.974
Ge 2a 0.495 0.500 0.704
Ge 2a 0.440 0.000 0.041
Ge 2a 0.692 0.000 0.794
Ge 2a 0.715 0.000 0.862
Ge 2a 0.555 0.500 0.884
Ge 2a 0.624 0.000 0.592
Ge 2a 0.821 0.500 0.681
Mg has 9 neighbours at 2.67–3.22 Å (uncounted ones from 3.24); Ga has 4 or 7 neighbours at 2.44–2.83 Å; Ge has 4 or 7 neighbours at 2.44–2.83 Å.
Volume 22.22 Å³/atom. Energy +2.5 meV/atom.

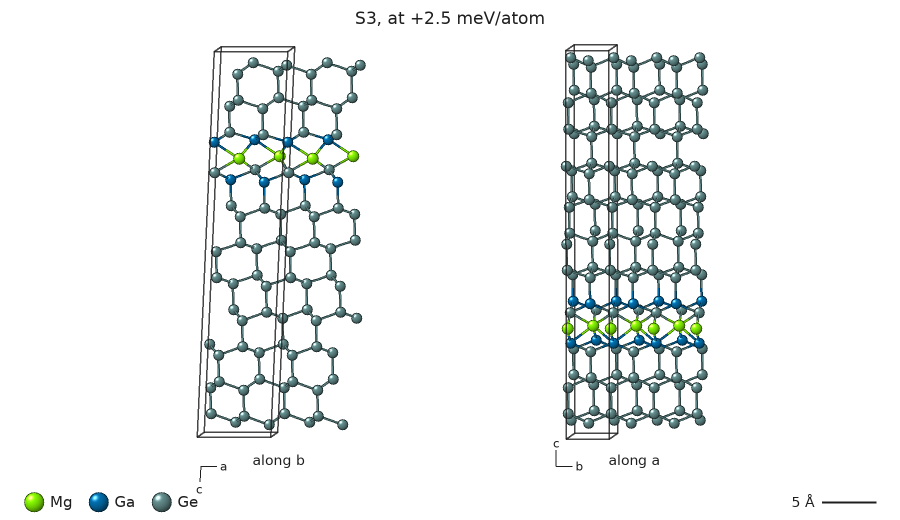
S3, at +2.5 meV/atom, seen along b (left) and along a (right), with its conventional cell outlined.

S4, with 23 atoms in the cell that was calculated:
R3m; a 4.030, b 4.030, c 109.124, α 90.0, β 90.0, γ 120.0
Mg 3a 0.667 0.333 0.085
Ga 3a 0.333 0.667 0.064
Ga 3a 0.333 0.667 0.106
Ge 3a 0.333 0.667 0.188
Ge 3a 0.333 0.667 0.256
Ge 3a 0.000 0.000 0.308
Ge 3a 0.667 0.333 0.012
Ge 3a 0.000 0.000 0.072
Ge 3a 0.333 0.667 0.128
Ge 3a 0.000 0.000 0.098
Ge 3a 0.333 0.667 0.042
Ge 3a 0.000 0.000 0.005
Ge 3a 0.667 0.333 0.034
Ge 3a 0.333 0.667 0.166
Ge 3a 0.667 0.333 0.136
Ge 3a 0.667 0.333 0.196
Ge 3a 0.333 0.667 0.278
Ge 3a 0.667 0.333 0.158
Ge 3a 0.000 0.000 0.248
Ge 3a 0.000 0.000 0.226
Ge 3a 0.667 0.333 0.218
Ge 3a 0.667 0.333 0.315
Ge 3a 0.000 0.000 0.286
Mg has 12 neighbours at 2.71–3.25 Å; Ga has 4 neighbours at 2.45–2.48 Å; Ge has 4 or 7 neighbours at 2.45–2.79 Å.
Volume 22.24 Å³/atom. Energy +3.2 meV/atom.

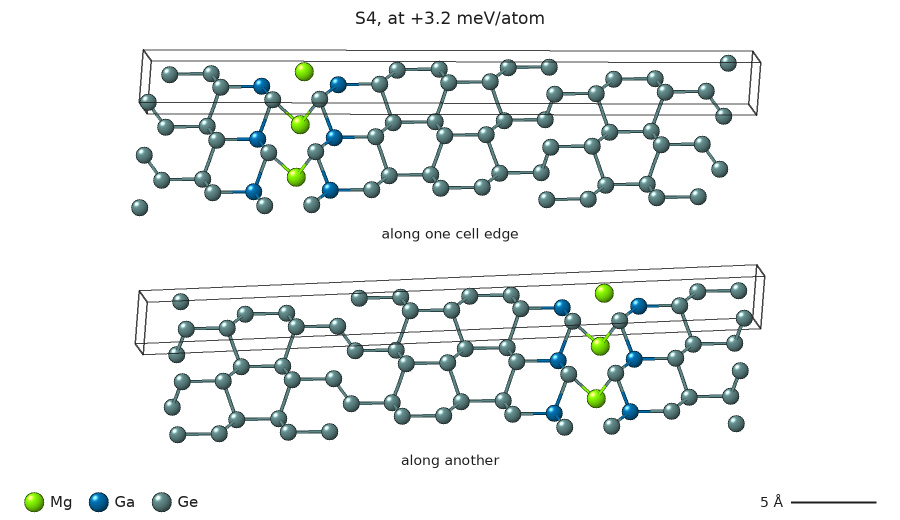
S4, at +3.2 meV/atom, seen along one cell edge (above) and along another (below), with its smallest cell outlined.

S5, with 46 atoms in the cell that was calculated:
Cm; a 6.985, b 4.034, c 72.856, α 90.0, β 91.8, γ 90.0
Mg 2a 0.391 0.500 0.360
Mg 2a 0.393 0.000 0.862
Ga 2a 0.047 0.500 0.328
Ga 2a 0.069 0.500 0.391
Ga 2a 0.052 0.000 0.838
Ga 2a 0.736 0.000 0.892
Ge 2a 0.281 0.500 0.026
Ge 2a 0.310 0.500 0.116
Ge 2a 0.002 0.500 0.194
Ge 2a 0.354 0.500 0.250
Ge 2a 0.218 0.000 0.340
Ge 2a 0.081 0.500 0.424
Ge 2a 0.231 0.000 0.379
Ge 2a 0.036 0.500 0.295
Ge 2a 0.184 0.000 0.239
Ge 2a 0.365 0.500 0.284
Ge 2a 0.430 0.500 0.469
Ge 2a 0.418 0.500 0.435
Ge 2a 0.944 0.500 0.015
Ge 2a 0.321 0.500 0.150
Ge 2a 0.267 0.000 0.480
Ge 2a 0.640 0.500 0.105
Ge 2a 0.629 0.500 0.071
Ge 2a 0.292 0.500 0.060
Ge 2a 0.173 0.000 0.205
Ge 2a 0.991 0.500 0.161
Ge 2a 0.116 0.500 0.525
Ge 2a 0.146 0.500 0.615
Ge 2a 0.338 0.000 0.693
Ge 2a 0.689 0.000 0.749
Ge 2a 0.382 0.000 0.827
Ge 2a 0.747 0.000 0.926
Ge 2a 0.065 0.000 0.879
Ge 2a 0.370 0.000 0.793
Ge 2a 0.019 0.000 0.738
Ge 2a 0.700 0.000 0.783
Ge 2a 0.096 0.000 0.970
Ge 2a 0.084 0.000 0.937
Ge 2a 0.279 0.000 0.514
Ge 2a 0.157 0.500 0.648
Ge 2a 0.433 0.000 0.981
Ge 2a 0.476 0.500 0.604
Ge 2a 0.464 0.500 0.570
Ge 2a 0.127 0.500 0.559
Ge 2a 0.008 0.000 0.704
Ge 2a 0.327 0.000 0.659
Mg has 7 or 12 neighbours at 2.58–3.25 Å (uncounted ones from 3.17); Ga has 4 to 7 neighbours at 2.45–3.17 Å (uncounted ones from 2.98); Ge has 4 to 7 neighbours at 2.44–2.80 Å.
Volume 22.30 Å³/atom. Energy +4.1 meV/atom.

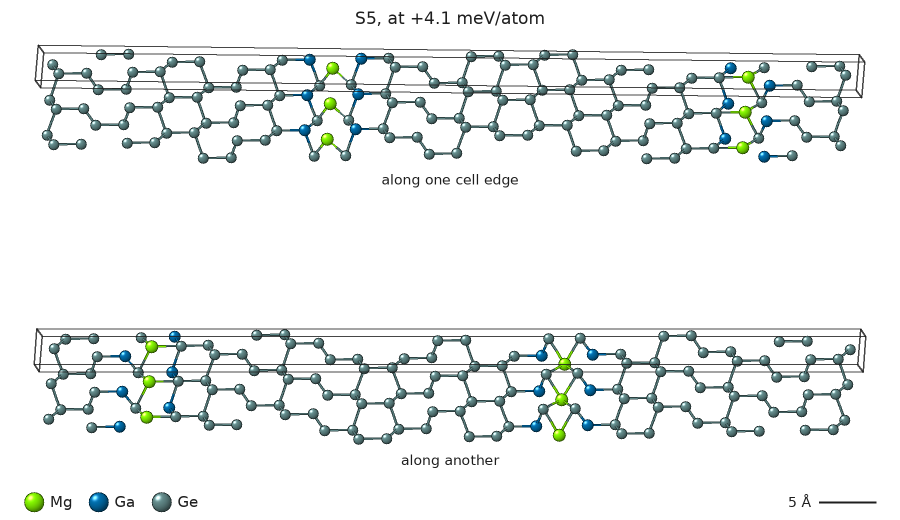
S5, at +4.1 meV/atom, seen along one cell edge (above) and along another (below), with its smallest cell outlined.

S6, with 23 atoms in the cell that was calculated:
R3m; a 4.032, b 4.032, c 108.880, α 90.0, β 90.0, γ 120.0
Mg 3a 0.667 0.333 0.024
Ga 3a 0.000 0.000 0.010
Ga 3a 0.333 0.667 0.044
Ge 3a 0.667 0.333 0.104
Ge 3a 0.000 0.000 0.164
Ge 3a 0.667 0.333 0.217
Ge 3a 0.333 0.667 0.254
Ge 3a 0.667 0.333 0.306
Ge 3a 0.333 0.667 0.003
Ge 3a 0.000 0.000 0.036
Ge 3a 0.667 0.333 0.284
Ge 3a 0.000 0.000 0.247
Ge 3a 0.000 0.000 0.314
Ge 3a 0.333 0.667 0.277
Ge 3a 0.333 0.667 0.067
Ge 3a 0.667 0.333 0.127
Ge 3a 0.000 0.000 0.097
Ge 3a 0.000 0.000 0.074
Ge 3a 0.000 0.000 0.187
Ge 3a 0.333 0.667 0.134
Ge 3a 0.333 0.667 0.157
Ge 3a 0.000 0.000 0.224
Ge 3a 0.667 0.333 0.194
Mg has 9 neighbours at 2.67–3.23 Å (uncounted ones from 3.23); Ga has 4 or 7 neighbours at 2.44–2.81 Å; Ge has 4 or 7 neighbours at 2.44–2.81 Å.
Volume 22.21 Å³/atom. Energy +4.1 meV/atom.

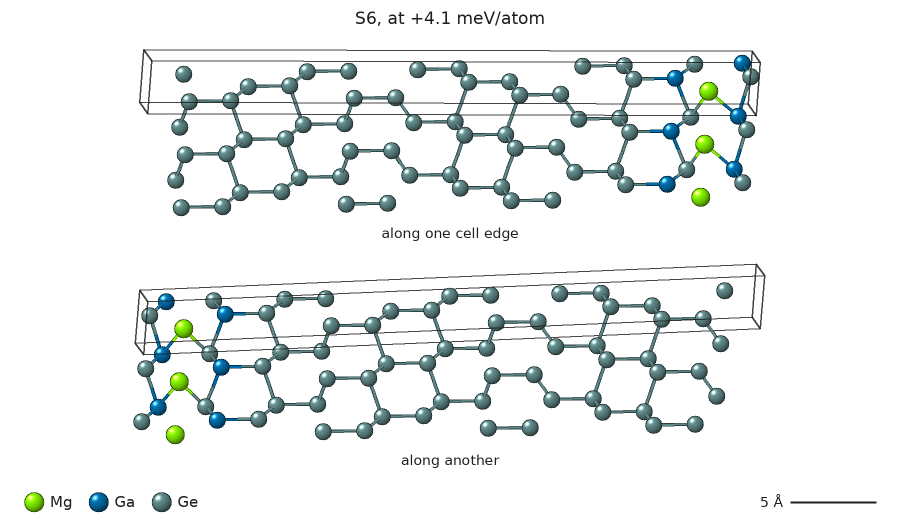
S6, at +4.1 meV/atom, seen along one cell edge (above) and along another (below), with its smallest cell outlined.

S7, with 46 atoms in the cell that was calculated:
R3m; a 4.031, b 4.031, c 218.027, α 90.0, β 90.0, γ 120.0
Mg 3a 0.667 0.333 0.056
Mg 3a 0.667 0.333 0.222
Ga 3a 0.000 0.000 0.045
Ga 3a 0.000 0.000 0.066
Ga 3a 0.333 0.667 0.215
Ga 3a 0.000 0.000 0.232
Ge 3a 0.000 0.000 0.277
Ge 3a 0.000 0.000 0.307
Ge 3a 0.667 0.333 0.000
Ge 3a 0.333 0.667 0.019
Ge 3a 0.333 0.667 0.049
Ge 3a 0.000 0.000 0.077
Ge 3a 0.333 0.667 0.062
Ge 3a 0.000 0.000 0.034
Ge 3a 0.000 0.000 0.015
Ge 3a 0.333 0.667 0.030
Ge 3a 0.667 0.333 0.092
Ge 3a 0.667 0.333 0.081
Ge 3a 0.333 0.667 0.274
Ge 3a 0.000 0.000 0.319
Ge 3a 0.000 0.000 0.096
Ge 3a 0.667 0.333 0.304
Ge 3a 0.667 0.333 0.292
Ge 3a 0.000 0.000 0.289
Ge 3a 0.000 0.000 0.004
Ge 3a 0.333 0.667 0.322
Ge 3a 0.667 0.333 0.111
Ge 3a 0.667 0.333 0.141
Ge 3a 0.000 0.000 0.167
Ge 3a 0.667 0.333 0.186
Ge 3a 0.000 0.000 0.212
Ge 3a 0.000 0.000 0.244
Ge 3a 0.333 0.667 0.228
Ge 3a 0.000 0.000 0.201
Ge 3a 0.333 0.667 0.182
Ge 3a 0.667 0.333 0.197
Ge 3a 0.667 0.333 0.259
Ge 3a 0.667 0.333 0.247
Ge 3a 0.000 0.000 0.107
Ge 3a 0.667 0.333 0.152
Ge 3a 0.333 0.667 0.262
Ge 3a 0.333 0.667 0.137
Ge 3a 0.333 0.667 0.126
Ge 3a 0.667 0.333 0.122
Ge 3a 0.333 0.667 0.171
Ge 3a 0.000 0.000 0.156
Mg has 9 or 12 neighbours at 2.67–3.25 Å (uncounted ones from 3.24); Ga has 4 or 7 neighbours at 2.44–2.83 Å; Ge has 4 or 7 neighbours at 2.44–2.83 Å.
Volume 22.23 Å³/atom. Energy +4.1 meV/atom.

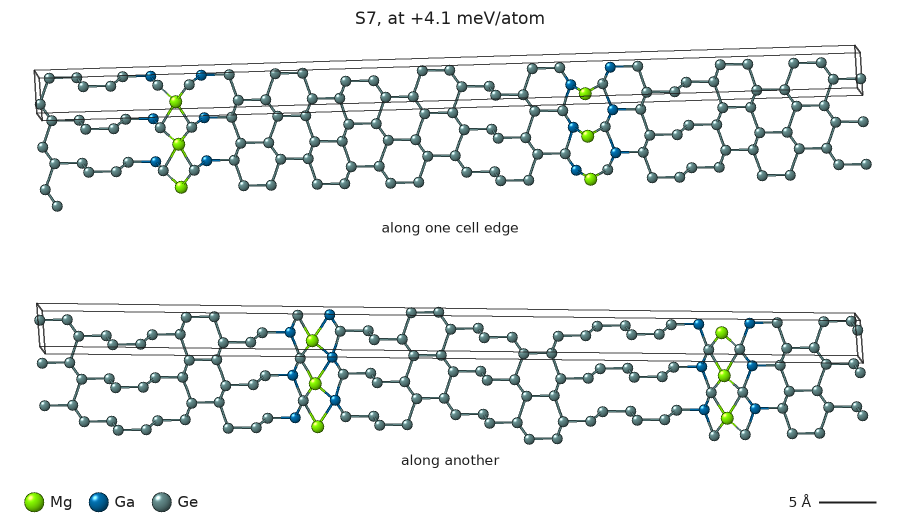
S7, at +4.1 meV/atom, seen along one cell edge (above) and along another (below), with its smallest cell outlined.

S8, with 23 atoms in the cell that was calculated:
Cm; a 6.982, b 4.031, c 36.377, α 90.0, β 93.7, γ 90.0
Mg 2a 0.558 0.000 0.585
Ga 2a 0.239 0.000 0.627
Ga 2a 0.371 0.500 0.524
Ge 2a 0.306 0.000 0.826
Ge 2a 0.533 0.500 0.006
Ge 2a 0.919 0.500 0.164
Ge 2a 0.956 0.500 0.276
Ge 2a 0.175 0.000 0.433
Ge 2a 0.213 0.000 0.549
Ge 2a 0.152 0.000 0.366
Ge 2a 0.282 0.500 0.254
Ge 2a 0.349 0.500 0.456
Ge 2a 0.978 0.500 0.344
Ge 2a 0.435 0.500 0.715
Ge 2a 0.412 0.500 0.647
Ge 2a 0.329 0.000 0.895
Ge 2a 0.632 0.000 0.804
Ge 2a 0.610 0.000 0.737
Ge 2a 0.055 0.000 0.074
Ge 2a 0.670 0.000 0.917
Ge 2a 0.692 0.000 0.984
Ge 2a 0.259 0.500 0.186
Ge 2a 0.896 0.500 0.096
Mg has 9 neighbours at 2.67–3.23 Å (uncounted ones from 3.23); Ga has 4 or 7 neighbours at 2.44–2.83 Å; Ge has 4 or 7 neighbours at 2.44–2.83 Å.
Volume 22.21 Å³/atom. Energy +4.6 meV/atom.

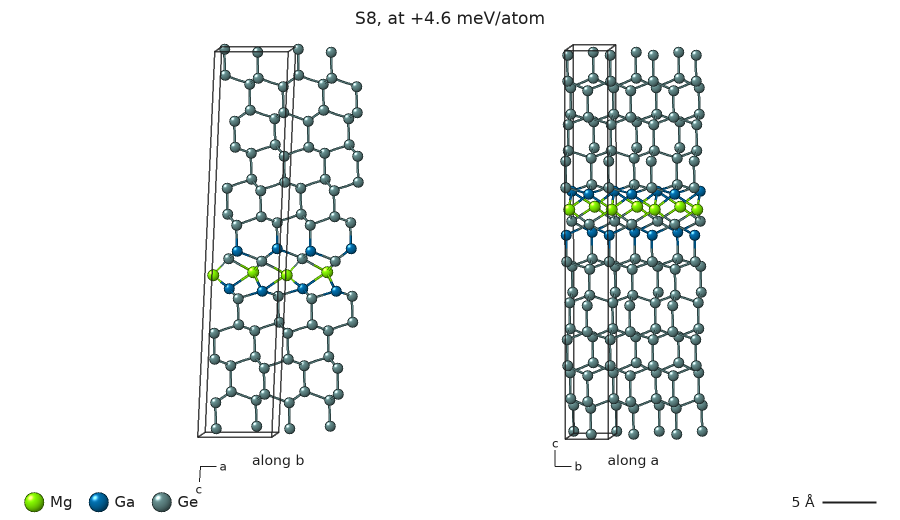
S8, at +4.6 meV/atom, seen along b (left) and along a (right), with its conventional cell outlined.

S9, with 46 atoms in the cell that was calculated:
Cm; a 72.615, b 4.032, c 6.990, α 90.0, β 91.8, γ 90.0
Mg 2a 0.356 0.500 0.955
Mg 2a 0.356 0.000 0.454
Ga 2a 0.336 0.000 0.113
Ga 2a 0.388 0.500 0.296
Ga 2a 0.325 0.000 0.779
Ga 2a 0.387 0.000 0.801
Ge 2a 0.022 0.500 0.846
Ge 2a 0.112 0.500 0.876
Ge 2a 0.191 0.000 0.734
Ge 2a 0.247 0.500 0.919
Ge 2a 0.421 0.500 0.311
Ge 2a 0.375 0.000 0.130
Ge 2a 0.291 0.500 0.266
Ge 2a 0.235 0.000 0.081
Ge 2a 0.326 0.500 0.274
Ge 2a 0.280 0.500 0.927
Ge 2a 0.466 0.500 0.992
Ge 2a 0.432 0.500 0.981
Ge 2a 0.011 0.000 0.675
Ge 2a 0.146 0.500 0.887
Ge 2a 0.477 0.000 0.163
Ge 2a 0.101 0.000 0.039
Ge 2a 0.067 0.000 0.028
Ge 2a 0.056 0.500 0.857
Ge 2a 0.202 0.000 0.071
Ge 2a 0.157 0.000 0.723
Ge 2a 0.022 0.000 0.345
Ge 2a 0.112 0.000 0.376
Ge 2a 0.191 0.500 0.234
Ge 2a 0.247 0.000 0.417
Ge 2a 0.336 0.500 0.613
Ge 2a 0.421 0.000 0.810
Ge 2a 0.375 0.500 0.625
Ge 2a 0.292 0.000 0.765
Ge 2a 0.236 0.500 0.582
Ge 2a 0.280 0.000 0.430
Ge 2a 0.466 0.000 0.493
Ge 2a 0.432 0.000 0.482
Ge 2a 0.011 0.500 0.175
Ge 2a 0.146 0.000 0.387
Ge 2a 0.477 0.500 0.664
Ge 2a 0.101 0.500 0.539
Ge 2a 0.067 0.500 0.528
Ge 2a 0.056 0.000 0.357
Ge 2a 0.202 0.500 0.571
Ge 2a 0.157 0.500 0.224
Mg has 6 or 12 neighbours at 2.67–3.24 Å (uncounted ones from 3.23); Ga has 4 or 7 neighbours at 2.44–2.81 Å; Ge has 4 or 7 neighbours at 2.44–2.82 Å.
Volume 22.23 Å³/atom. Energy +4.7 meV/atom.

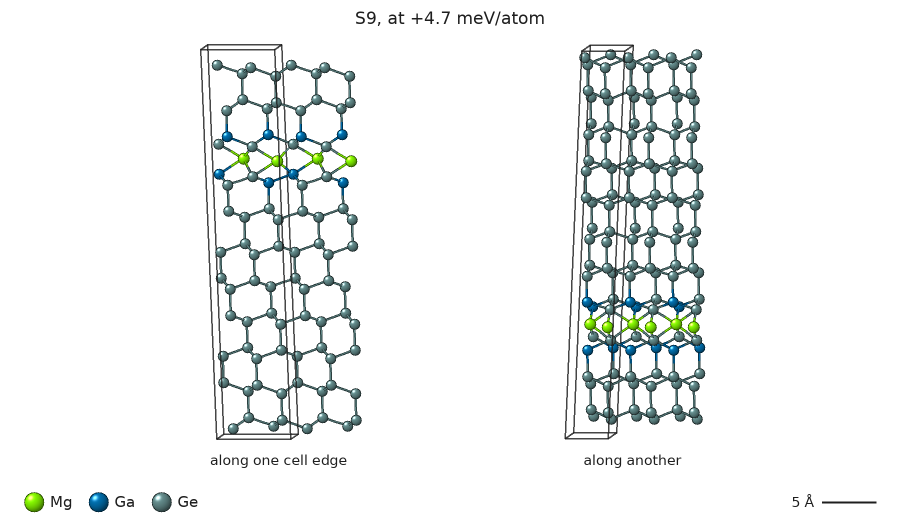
S9, at +4.7 meV/atom, seen along one cell edge (left) and along another (right), with its smallest cell outlined.

S10, with 46 atoms in the cell that was calculated:
P1; a 4.032, b 4.032, c 72.878, α 90.0, β 88.4, γ 60.0
Mg 0.316 0.882 0.468
Mg 0.313 0.383 0.971
Ga 0.625 0.727 0.002
Ga 0.002 0.539 0.439
Ga 0.633 0.224 0.493
Ga 0.667 0.706 0.940
Ge 0.727 0.178 0.350
Ge 0.452 0.816 0.260
Ge 0.838 0.123 0.182
Ge 0.208 0.437 0.126
Ge 0.927 0.077 0.047
Ge 0.292 0.894 0.504
Ge 0.660 0.210 0.452
Ge 0.905 0.089 0.081
Ge 0.534 0.775 0.137
Ge 0.602 0.740 0.036
Ge 0.230 0.426 0.092
Ge 0.024 0.529 0.405
Ge 0.749 0.167 0.316
Ge 0.386 0.848 0.361
Ge 0.364 0.858 0.394
Ge 0.475 0.805 0.227
Ge 0.090 0.497 0.305
Ge 0.112 0.486 0.271
Ge 0.512 0.786 0.170
Ge 0.815 0.134 0.215
Ge 0.396 0.340 0.851
Ge 0.122 0.976 0.761
Ge 0.508 0.284 0.683
Ge 0.878 0.599 0.627
Ge 0.596 0.241 0.548
Ge 0.967 0.056 0.990
Ge 0.993 0.043 0.952
Ge 0.574 0.252 0.582
Ge 0.204 0.936 0.638
Ge 0.270 0.904 0.538
Ge 0.900 0.589 0.593
Ge 0.691 0.693 0.906
Ge 0.419 0.329 0.817
Ge 0.055 0.011 0.862
Ge 0.032 0.023 0.895
Ge 0.145 0.965 0.728
Ge 0.759 0.658 0.806
Ge 0.782 0.647 0.772
Ge 0.181 0.947 0.671
Ge 0.485 0.295 0.717
Mg has 7 or 12 neighbours at 2.58–3.25 Å (uncounted ones from 3.16); Ga has 4 to 7 neighbours at 2.45–3.16 Å (uncounted ones from 2.97); Ge has 4 to 7 neighbours at 2.45–2.78 Å.
Volume 22.30 Å³/atom. Energy +5.3 meV/atom.

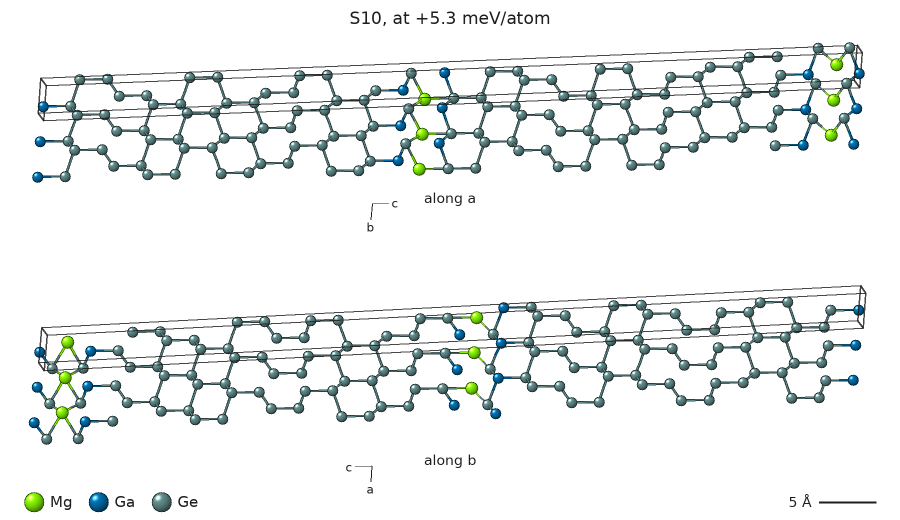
S10, at +5.3 meV/atom, seen along a (above) and along b (below), with its conventional cell outlined.

S11, with 46 atoms in the cell that was calculated:
P1; a 4.033, b 4.033, c 72.795, α 88.4, β 88.4, γ 60.0
Mg 0.109 0.106 0.360
Mg 0.608 0.606 0.862
Ga 0.782 0.780 0.339
Ga 0.432 0.429 0.390
Ga 0.950 0.946 0.838
Ga 0.265 0.263 0.892
Ge 0.220 0.219 0.026
Ge 0.190 0.188 0.116
Ge 0.497 0.496 0.195
Ge 0.144 0.144 0.250
Ge 0.421 0.417 0.424
Ge 0.770 0.767 0.378
Ge 0.463 0.462 0.295
Ge 0.814 0.814 0.239
Ge 0.452 0.450 0.329
Ge 0.133 0.133 0.284
Ge 0.073 0.069 0.469
Ge 0.084 0.080 0.435
Ge 0.557 0.556 0.015
Ge 0.178 0.177 0.150
Ge 0.736 0.732 0.480
Ge 0.860 0.858 0.105
Ge 0.873 0.870 0.071
Ge 0.210 0.207 0.060
Ge 0.826 0.825 0.206
Ge 0.508 0.507 0.161
Ge 0.388 0.384 0.525
Ge 0.358 0.354 0.615
Ge 0.664 0.661 0.693
Ge 0.312 0.309 0.749
Ge 0.620 0.617 0.827
Ge 0.254 0.252 0.926
Ge 0.936 0.934 0.879
Ge 0.631 0.627 0.794
Ge 0.982 0.979 0.738
Ge 0.301 0.297 0.783
Ge 0.906 0.904 0.971
Ge 0.917 0.915 0.937
Ge 0.725 0.721 0.514
Ge 0.346 0.343 0.648
Ge 0.569 0.567 0.982
Ge 0.028 0.024 0.604
Ge 0.039 0.036 0.570
Ge 0.377 0.373 0.558
Ge 0.994 0.990 0.704
Ge 0.675 0.672 0.659
Mg has 7 or 9 neighbours at 2.58–3.22 Å (uncounted ones from 3.17); Ga has 4 to 7 neighbours at 2.44–3.17 Å (uncounted ones from 2.98); Ge has 4 to 7 neighbours at 2.44–2.83 Å.
Volume 22.29 Å³/atom. Energy +5.3 meV/atom.

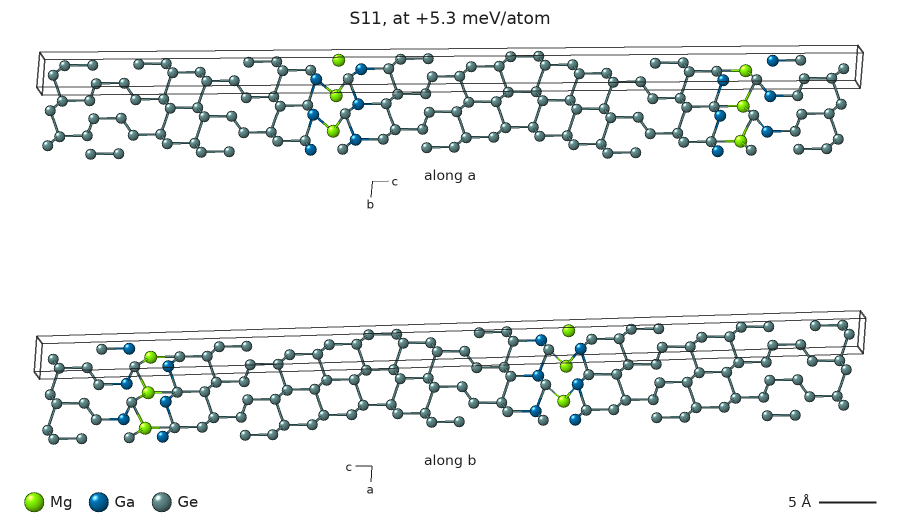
S11, at +5.3 meV/atom, seen along a (above) and along b (below), with its conventional cell outlined.

S12, with 46 atoms in the cell that was calculated:
Cm; a 6.982, b 4.031, c 72.917, α 90.0, β 91.8, γ 90.0
Mg 2a 0.477 0.000 0.474
Mg 2a 0.311 0.000 0.971
Ga 2a 0.154 0.500 0.003
Ga 2a 0.466 0.000 0.439
Ga 2a 0.321 0.500 0.504
Ga 2a 0.133 0.500 0.940
Ge 2a 0.103 0.000 0.350
Ge 2a 0.240 0.500 0.260
Ge 2a 0.047 0.000 0.182
Ge 2a 0.363 0.000 0.126
Ge 2a 0.003 0.000 0.047
Ge 2a 0.150 0.000 0.491
Ge 2a 0.137 0.000 0.452
Ge 2a 0.015 0.000 0.081
Ge 2a 0.200 0.500 0.137
Ge 2a 0.166 0.500 0.036
Ge 2a 0.352 0.000 0.092
Ge 2a 0.455 0.000 0.405
Ge 2a 0.092 0.000 0.316
Ge 2a 0.273 0.500 0.361
Ge 2a 0.285 0.500 0.394
Ge 2a 0.229 0.500 0.227
Ge 2a 0.422 0.000 0.305
Ge 2a 0.410 0.000 0.271
Ge 2a 0.210 0.500 0.170
Ge 2a 0.058 0.000 0.215
Ge 2a 0.269 0.000 0.851
Ge 2a 0.405 0.500 0.761
Ge 2a 0.212 0.000 0.683
Ge 2a 0.027 0.500 0.627
Ge 2a 0.169 0.000 0.549
Ge 2a 0.484 0.500 0.991
Ge 2a 0.471 0.500 0.952
Ge 2a 0.179 0.000 0.582
Ge 2a 0.364 0.500 0.638
Ge 2a 0.332 0.500 0.538
Ge 2a 0.016 0.500 0.593
Ge 2a 0.122 0.500 0.907
Ge 2a 0.258 0.000 0.817
Ge 2a 0.440 0.500 0.862
Ge 2a 0.451 0.500 0.895
Ge 2a 0.394 0.500 0.728
Ge 2a 0.087 0.500 0.806
Ge 2a 0.076 0.500 0.772
Ge 2a 0.375 0.500 0.672
Ge 2a 0.223 0.000 0.717
Mg has 7 or 12 neighbours at 2.57–3.25 Å (uncounted ones from 3.18); Ga has 4 to 7 neighbours at 2.44–3.18 Å (uncounted ones from 3.25); Ge has 4 or 7 neighbours at 2.44–2.85 Å.
Volume 22.29 Å³/atom. Energy +5.5 meV/atom.

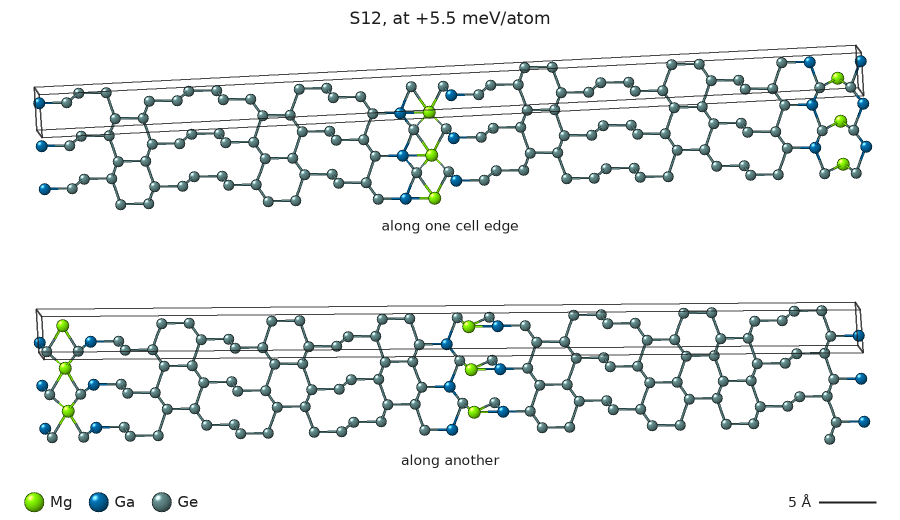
S12, at +5.5 meV/atom, seen along one cell edge (above) and along another (below), with its smallest cell outlined.

S13, with 23 atoms in the cell that was calculated:
Cm; a 6.976, b 4.028, c 36.488, α 90.0, β 93.7, γ 90.0
Mg 2a 0.322 0.500 0.744
Ga 2a 0.010 0.500 0.806
Ga 2a 0.968 0.500 0.682
Ge 2a 0.887 0.500 0.434
Ge 2a 0.821 0.500 0.233
Ge 2a 0.435 0.500 0.076
Ge 2a 0.730 0.500 0.964
Ge 2a 0.668 0.500 0.782
Ge 2a 0.946 0.500 0.615
Ge 2a 0.643 0.500 0.706
Ge 2a 0.033 0.500 0.874
Ge 2a 0.071 0.500 0.986
Ge 2a 0.707 0.500 0.896
Ge 2a 0.909 0.500 0.502
Ge 2a 0.272 0.500 0.592
Ge 2a 0.213 0.500 0.412
Ge 2a 0.798 0.500 0.165
Ge 2a 0.250 0.500 0.524
Ge 2a 0.495 0.500 0.255
Ge 2a 0.517 0.500 0.323
Ge 2a 0.191 0.500 0.345
Ge 2a 0.094 0.500 0.054
Ge 2a 0.457 0.500 0.143
Mg has 12 neighbours at 2.71–3.25 Å; Ga has 4 neighbours at 2.45–2.48 Å; Ge has 4 or 7 neighbours at 2.45–2.79 Å.
Volume 22.24 Å³/atom. Energy +5.6 meV/atom.

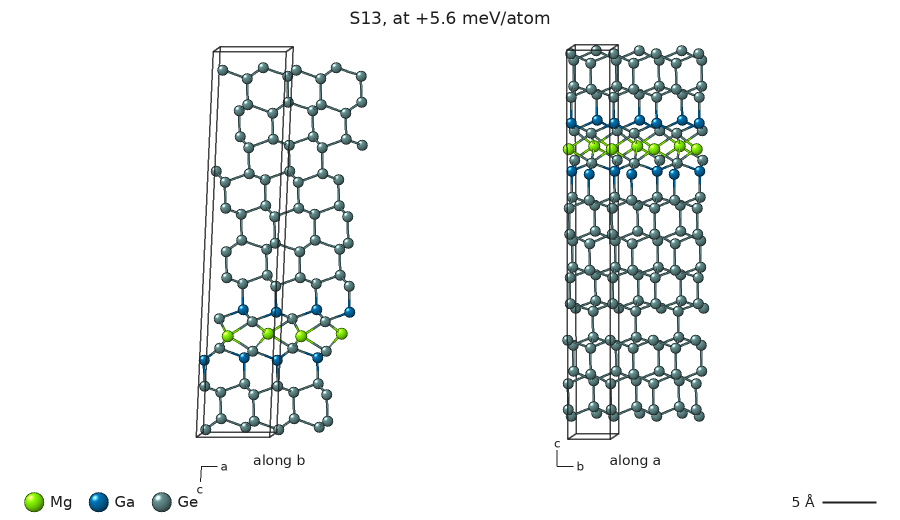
S13, at +5.6 meV/atom, seen along b (left) and along a (right), with its conventional cell outlined.

S14, with 46 atoms in the cell that was calculated:
Cm; a 6.986, b 4.033, c 72.793, α 90.0, β 91.8, γ 90.0
Mg 2a 0.242 0.500 0.357
Mg 2a 0.409 0.500 0.860
Ga 2a 0.399 0.000 0.327
Ga 2a 0.083 0.000 0.381
Ga 2a 0.235 0.000 0.839
Ga 2a 0.086 0.500 0.890
Ge 2a 0.132 0.500 0.025
Ge 2a 0.162 0.500 0.114
Ge 2a 0.355 0.000 0.193
Ge 2a 0.206 0.500 0.249
Ge 2a 0.070 0.000 0.340
Ge 2a 0.265 0.500 0.426
Ge 2a 0.254 0.500 0.392
Ge 2a 0.388 0.000 0.293
Ge 2a 0.036 0.000 0.238
Ge 2a 0.217 0.500 0.282
Ge 2a 0.113 0.000 0.470
Ge 2a 0.101 0.000 0.437
Ge 2a 0.295 0.000 0.013
Ge 2a 0.173 0.500 0.148
Ge 2a 0.450 0.000 0.481
Ge 2a 0.492 0.500 0.103
Ge 2a 0.480 0.500 0.069
Ge 2a 0.143 0.500 0.058
Ge 2a 0.025 0.000 0.204
Ge 2a 0.344 0.000 0.159
Ge 2a 0.297 0.500 0.526
Ge 2a 0.327 0.500 0.616
Ge 2a 0.020 0.500 0.694
Ge 2a 0.372 0.500 0.750
Ge 2a 0.065 0.500 0.829
Ge 2a 0.097 0.500 0.924
Ge 2a 0.248 0.000 0.878
Ge 2a 0.054 0.500 0.795
Ge 2a 0.202 0.000 0.739
Ge 2a 0.383 0.500 0.784
Ge 2a 0.446 0.500 0.969
Ge 2a 0.435 0.500 0.935
Ge 2a 0.460 0.000 0.515
Ge 2a 0.338 0.500 0.650
Ge 2a 0.283 0.000 0.980
Ge 2a 0.157 0.000 0.605
Ge 2a 0.145 0.000 0.571
Ge 2a 0.308 0.500 0.560
Ge 2a 0.190 0.000 0.705
Ge 2a 0.008 0.500 0.661
Mg has 7 or 9 neighbours at 2.58–3.22 Å (uncounted ones from 3.16); Ga has 4 to 7 neighbours at 2.44–3.16 Å (uncounted ones from 2.97); Ge has 4 to 7 neighbours at 2.44–2.83 Å.
Volume 22.28 Å³/atom. Energy +5.8 meV/atom.

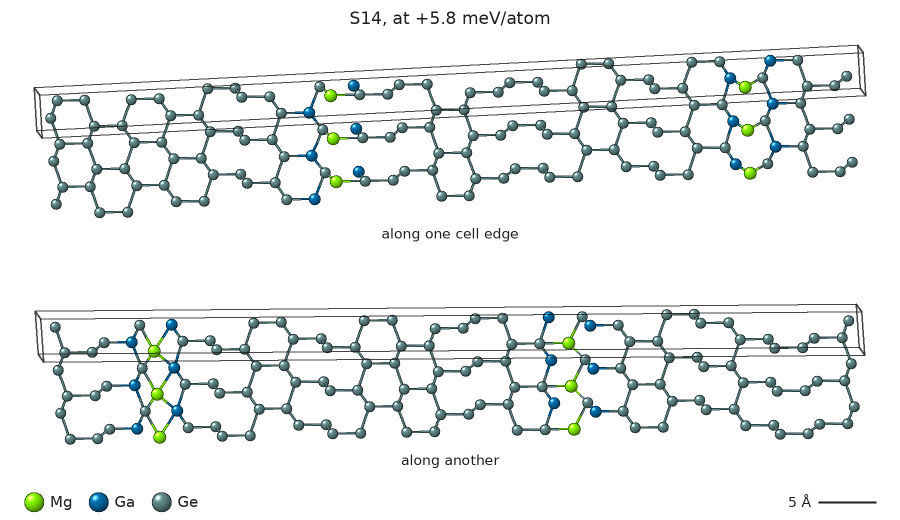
S14, at +5.8 meV/atom, seen along one cell edge (above) and along another (below), with its smallest cell outlined.

S15, with 46 atoms in the cell that was calculated:
R3m; a 4.032, b 4.032, c 218.377, α 90.0, β 90.0, γ 120.0
Mg 3a 0.667 0.333 0.639
Mg 3a 0.667 0.333 0.472
Ga 3a 0.667 0.333 0.627
Ga 3a 0.333 0.667 0.649
Ga 3a 0.333 0.667 0.465
Ga 3a 0.000 0.000 0.482
Ge 3a 0.000 0.000 0.527
Ge 3a 0.333 0.667 0.557
Ge 3a 0.667 0.333 0.583
Ge 3a 0.333 0.667 0.601
Ge 3a 0.000 0.000 0.632
Ge 3a 0.333 0.667 0.660
Ge 3a 0.000 0.000 0.645
Ge 3a 0.667 0.333 0.616
Ge 3a 0.000 0.000 0.598
Ge 3a 0.333 0.667 0.613
Ge 3a 0.333 0.667 0.342
Ge 3a 0.000 0.000 0.664
Ge 3a 0.333 0.667 0.523
Ge 3a 0.333 0.667 0.568
Ge 3a 0.000 0.000 0.346
Ge 3a 0.667 0.333 0.553
Ge 3a 0.667 0.333 0.542
Ge 3a 0.000 0.000 0.538
Ge 3a 0.000 0.000 0.586
Ge 3a 0.667 0.333 0.572
Ge 3a 0.667 0.333 0.361
Ge 3a 0.667 0.333 0.391
Ge 3a 0.000 0.000 0.417
Ge 3a 0.667 0.333 0.435
Ge 3a 0.000 0.000 0.461
Ge 3a 0.000 0.000 0.493
Ge 3a 0.333 0.667 0.478
Ge 3a 0.000 0.000 0.450
Ge 3a 0.333 0.667 0.432
Ge 3a 0.667 0.333 0.447
Ge 3a 0.667 0.333 0.508
Ge 3a 0.667 0.333 0.497
Ge 3a 0.000 0.000 0.357
Ge 3a 0.667 0.333 0.402
Ge 3a 0.333 0.667 0.512
Ge 3a 0.333 0.667 0.387
Ge 3a 0.333 0.667 0.376
Ge 3a 0.667 0.333 0.372
Ge 3a 0.333 0.667 0.420
Ge 3a 0.000 0.000 0.405
Mg has 7 or 9 neighbours at 2.57–3.22 Å (uncounted ones from 3.18); Ga has 4 to 7 neighbours at 2.44–3.18 Å (uncounted ones from 3.22); Ge has 4 or 7 neighbours at 2.44–2.85 Å.
Volume 22.28 Å³/atom. Energy +6.1 meV/atom.

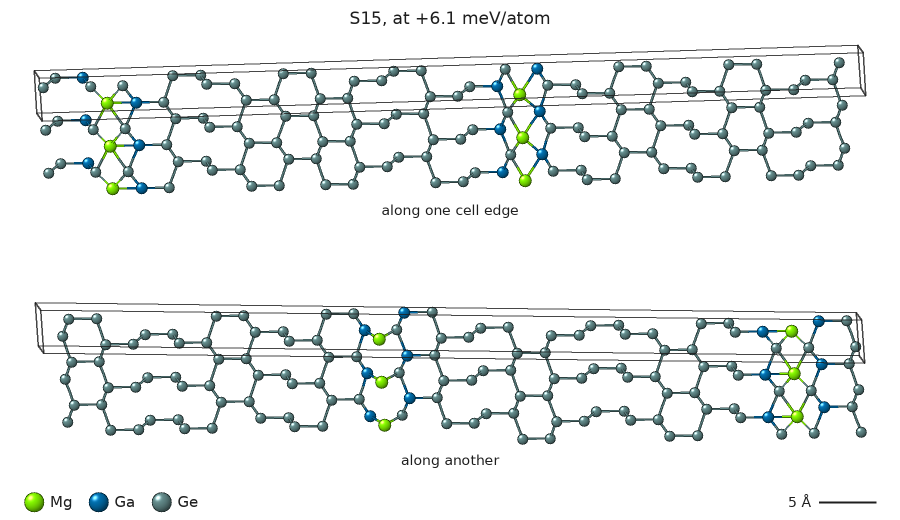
S15, at +6.1 meV/atom, seen along one cell edge (above) and along another (below), with its smallest cell outlined.

S16, with 46 atoms in the cell that was calculated:
P3m1; a 4.031, b 4.031, c 72.896, α 90.0, β 90.0, γ 120.0
Mg 1a 0.000 0.000 0.468
Mg 1b 0.333 0.667 0.971
Ga 1a 0.000 0.000 0.003
Ga 1b 0.333 0.667 0.439
Ga 1c 0.667 0.333 0.493
Ga 1a 0.000 0.000 0.940
Ge 1c 0.667 0.333 0.349
Ge 1a 0.000 0.000 0.260
Ge 1c 0.667 0.333 0.182
Ge 1b 0.333 0.667 0.126
Ge 1c 0.667 0.333 0.047
Ge 1a 0.000 0.000 0.504
Ge 1c 0.667 0.333 0.452
Ge 1c 0.667 0.333 0.081
Ge 1a 0.000 0.000 0.137
Ge 1a 0.000 0.000 0.036
Ge 1b 0.333 0.667 0.092
Ge 1b 0.333 0.667 0.405
Ge 1c 0.667 0.333 0.316
Ge 1a 0.000 0.000 0.361
Ge 1a 0.000 0.000 0.394
Ge 1a 0.000 0.000 0.227
Ge 1b 0.333 0.667 0.305
Ge 1b 0.333 0.667 0.271
Ge 1a 0.000 0.000 0.170
Ge 1c 0.667 0.333 0.215
Ge 1b 0.333 0.667 0.851
Ge 1a 0.000 0.000 0.761
Ge 1c 0.667 0.333 0.682
Ge 1b 0.333 0.667 0.627
Ge 1c 0.667 0.333 0.548
Ge 1c 0.667 0.333 0.991
Ge 1c 0.667 0.333 0.952
Ge 1c 0.667 0.333 0.582
Ge 1a 0.000 0.000 0.638
Ge 1a 0.000 0.000 0.537
Ge 1b 0.333 0.667 0.593
Ge 1a 0.000 0.000 0.907
Ge 1c 0.667 0.333 0.806
Ge 1c 0.667 0.333 0.862
Ge 1c 0.667 0.333 0.896
Ge 1a 0.000 0.000 0.727
Ge 1b 0.333 0.667 0.817
Ge 1c 0.667 0.333 0.772
Ge 1a 0.000 0.000 0.671
Ge 1c 0.667 0.333 0.716
Mg has 7 or 12 neighbours at 2.58–3.25 Å (uncounted ones from 3.16); Ga has 4 to 7 neighbours at 2.45–3.16 Å (uncounted ones from 2.97); Ge has 4 to 7 neighbours at 2.45–2.78 Å.
Volume 22.30 Å³/atom. Energy +6.9 meV/atom.

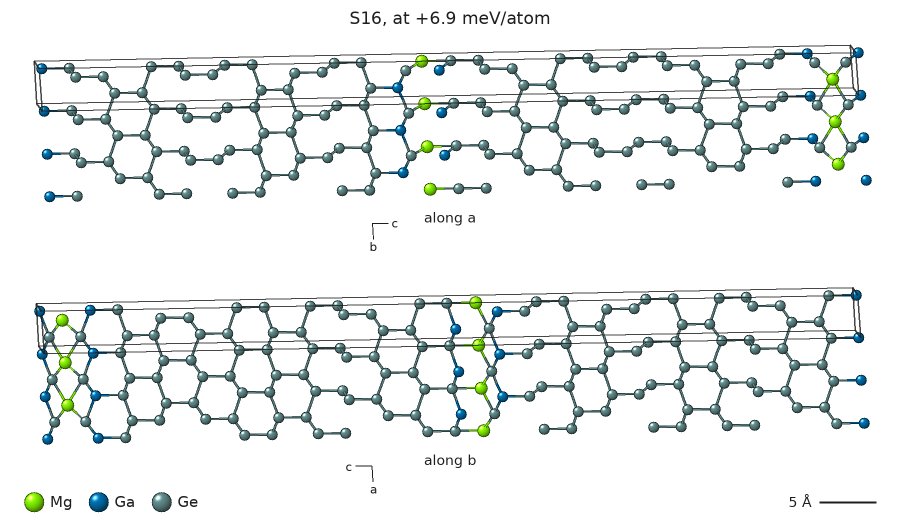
S16, at +6.9 meV/atom, seen along a (above) and along b (below), with its conventional cell outlined.

S17, with 46 atoms in the cell that was calculated:
Cm; a 6.983, b 4.031, c 72.647, α 90.0, β 91.8, γ 90.0
Mg 2a 0.051 0.500 0.360
Mg 2a 0.382 0.000 0.860
Ga 2a 0.208 0.000 0.329
Ga 2a 0.228 0.000 0.391
Ga 2a 0.209 0.500 0.840
Ga 2a 0.222 0.500 0.879
Ge 2a 0.438 0.000 0.026
Ge 2a 0.468 0.000 0.116
Ge 2a 0.162 0.000 0.194
Ge 2a 0.014 0.500 0.250
Ge 2a 0.378 0.500 0.341
Ge 2a 0.240 0.000 0.425
Ge 2a 0.391 0.500 0.379
Ge 2a 0.196 0.000 0.295
Ge 2a 0.344 0.500 0.239
Ge 2a 0.026 0.500 0.284
Ge 2a 0.089 0.500 0.470
Ge 2a 0.077 0.500 0.436
Ge 2a 0.101 0.000 0.014
Ge 2a 0.480 0.000 0.149
Ge 2a 0.426 0.500 0.481
Ge 2a 0.298 0.500 0.104
Ge 2a 0.286 0.500 0.070
Ge 2a 0.449 0.000 0.059
Ge 2a 0.332 0.500 0.205
Ge 2a 0.150 0.000 0.160
Ge 2a 0.273 0.000 0.526
Ge 2a 0.303 0.000 0.616
Ge 2a 0.495 0.500 0.694
Ge 2a 0.347 0.000 0.750
Ge 2a 0.039 0.000 0.829
Ge 2a 0.070 0.000 0.924
Ge 2a 0.059 0.000 0.890
Ge 2a 0.028 0.000 0.795
Ge 2a 0.177 0.500 0.739
Ge 2a 0.358 0.000 0.784
Ge 2a 0.252 0.500 0.970
Ge 2a 0.241 0.500 0.935
Ge 2a 0.436 0.500 0.515
Ge 2a 0.314 0.000 0.650
Ge 2a 0.089 0.000 0.981
Ge 2a 0.132 0.500 0.605
Ge 2a 0.121 0.500 0.571
Ge 2a 0.284 0.000 0.559
Ge 2a 0.166 0.500 0.705
Ge 2a 0.484 0.500 0.661
Mg has 12 neighbours at 2.71–3.25 Å; Ga has 4 or 7 neighbours at 2.45–2.89 Å; Ge has 4 or 7 neighbours at 2.45–2.79 Å.
Volume 22.21 Å³/atom. Energy +7.1 meV/atom.

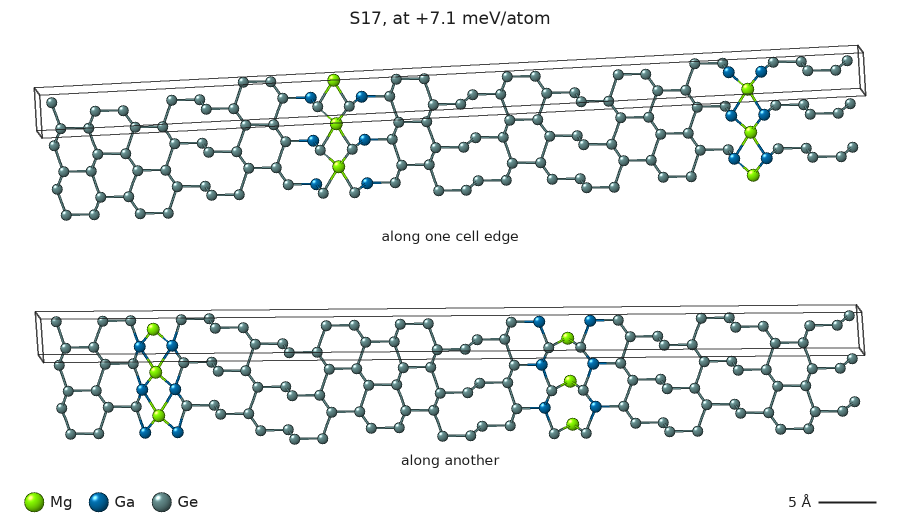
S17, at +7.1 meV/atom, seen along one cell edge (above) and along another (below), with its smallest cell outlined.

S18, with 23 atoms in the cell that was calculated:
R3m; a 4.029, b 4.029, c 109.057, α 90.0, β 90.0, γ 120.0
Mg 3a 0.333 0.667 0.212
Ga 3a 0.000 0.000 0.198
Ga 3a 0.667 0.333 0.232
Ge 3a 0.333 0.667 0.315
Ge 3a 0.000 0.000 0.049
Ge 3a 0.333 0.667 0.101
Ge 3a 0.000 0.000 0.138
Ge 3a 0.667 0.333 0.191
Ge 3a 0.000 0.000 0.262
Ge 3a 0.000 0.000 0.224
Ge 3a 0.667 0.333 0.168
Ge 3a 0.667 0.333 0.131
Ge 3a 0.000 0.000 0.161
Ge 3a 0.333 0.667 0.292
Ge 3a 0.667 0.333 0.255
Ge 3a 0.000 0.000 0.322
Ge 3a 0.000 0.000 0.071
Ge 3a 0.000 0.000 0.285
Ge 3a 0.667 0.333 0.041
Ge 3a 0.333 0.667 0.011
Ge 3a 0.667 0.333 0.019
Ge 3a 0.667 0.333 0.108
Ge 3a 0.333 0.667 0.078
Mg has 9 neighbours at 2.67–3.22 Å (uncounted ones from 3.23); Ga has 4 or 7 neighbours at 2.44–2.82 Å; Ge has 4 or 7 neighbours at 2.44–2.82 Å.
Volume 22.21 Å³/atom. Energy +7.4 meV/atom.

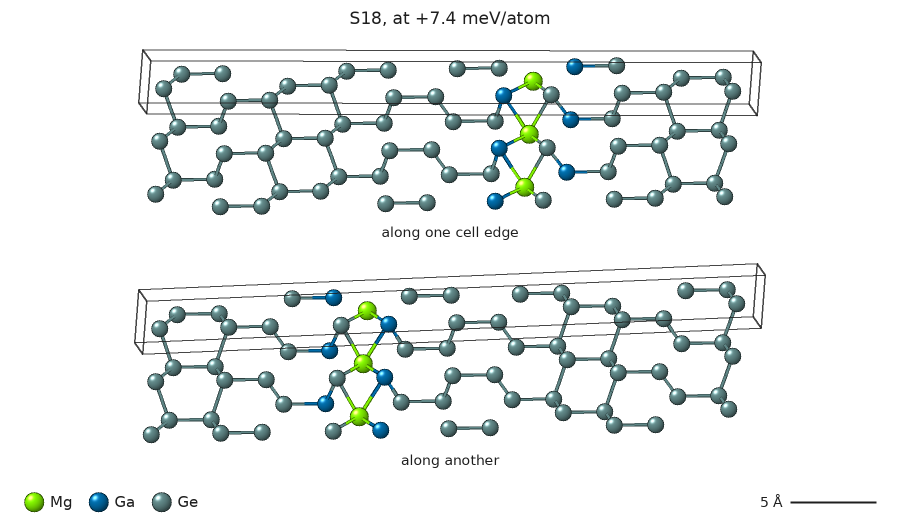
S18, at +7.4 meV/atom, seen along one cell edge (above) and along another (below), with its smallest cell outlined.

S19, with 23 atoms in the cell that was calculated:
P3m1; a 4.028, b 4.028, c 36.358, α 90.0, β 90.0, γ 120.0
Mg 1a 0.000 0.000 0.345
Ga 1c 0.667 0.333 0.283
Ga 1b 0.333 0.667 0.387
Ge 1c 0.667 0.333 0.654
Ge 1a 0.000 0.000 0.856
Ge 1b 0.333 0.667 0.014
Ge 1b 0.333 0.667 0.126
Ge 1b 0.333 0.667 0.309
Ge 1c 0.667 0.333 0.474
Ge 1c 0.667 0.333 0.407
Ge 1c 0.667 0.333 0.216
Ge 1a 0.000 0.000 0.104
Ge 1b 0.333 0.667 0.193
Ge 1c 0.667 0.333 0.587
Ge 1a 0.000 0.000 0.496
Ge 1b 0.333 0.667 0.676
Ge 1a 0.000 0.000 0.923
Ge 1a 0.000 0.000 0.564
Ge 1c 0.667 0.333 0.834
Ge 1b 0.333 0.667 0.744
Ge 1c 0.667 0.333 0.766
Ge 1a 0.000 0.000 0.036
Ge 1b 0.333 0.667 0.946
Mg has 9 neighbours at 2.67–3.22 Å (uncounted ones from 3.23); Ga has 4 or 7 neighbours at 2.44–2.83 Å; Ge has 4 or 7 neighbours at 2.44–2.83 Å.
Volume 22.21 Å³/atom. Energy +7.7 meV/atom.

S20, with 46 atoms in the cell that was calculated:
P1; a 4.030, b 6.982, c 36.421, α 86.3, β 90.0, γ 90.0
Mg 0.000 0.250 0.255
Mg 0.494 0.749 0.255
Ga 0.499 0.428 0.215
Ga 0.999 0.559 0.318
Ga 0.494 0.105 0.193
Ga 0.495 0.065 0.317
Ge 0.497 0.978 0.565
Ge 0.497 0.911 0.767
Ge 0.497 0.191 0.924
Ge 0.996 0.322 0.036
Ge 0.998 0.540 0.385
Ge 0.499 0.407 0.292
Ge 0.997 0.626 0.126
Ge 0.496 0.495 0.014
Ge 0.999 0.600 0.194
Ge 0.996 0.298 0.104
Ge 0.997 0.501 0.497
Ge 0.997 0.198 0.407
Ge 0.997 0.137 0.588
Ge 0.497 0.888 0.835
Ge 0.997 0.175 0.475
Ge 0.497 0.252 0.744
Ge 0.497 0.274 0.677
Ge 0.997 0.115 0.655
Ge 0.997 0.018 0.947
Ge 0.497 0.214 0.857
Ge 0.997 0.478 0.565
Ge 0.997 0.411 0.767
Ge 0.997 0.692 0.924
Ge 0.497 0.820 0.036
Ge 0.994 0.928 0.216
Ge 0.497 0.039 0.384
Ge 0.995 0.901 0.293
Ge 0.496 0.124 0.126
Ge 0.997 0.996 0.014
Ge 0.497 0.800 0.104
Ge 0.497 0.002 0.497
Ge 0.498 0.699 0.407
Ge 0.497 0.637 0.587
Ge 0.997 0.388 0.835
Ge 0.497 0.676 0.475
Ge 0.997 0.751 0.744
Ge 0.997 0.774 0.677
Ge 0.497 0.615 0.655
Ge 0.497 0.517 0.946
Ge 0.997 0.714 0.857
Mg has 6 or 11 neighbours at 2.67–3.24 Å (uncounted ones from 3.22); Ga has 4 to 7 neighbours at 2.44–3.20 Å (uncounted ones from 3.22); Ge has 4 or 7 neighbours at 2.44–2.82 Å.
Volume 22.23 Å³/atom. Energy +7.8 meV/atom.

S21, with 23 atoms in the cell that was calculated:
R3m; a 4.026, b 4.026, c 109.364, α 90.0, β 90.0, γ 120.0
Mg 3a 0.667 0.333 0.279
Ga 3a 0.333 0.667 0.258
Ga 3a 0.333 0.667 0.300
Ge 3a 0.000 0.000 0.026
Ge 3a 0.667 0.333 0.086
Ge 3a 0.333 0.667 0.139
Ge 3a 0.333 0.667 0.176
Ge 3a 0.000 0.000 0.228
Ge 3a 0.000 0.000 0.266
Ge 3a 0.000 0.000 0.292
Ge 3a 0.000 0.000 0.206
Ge 3a 0.667 0.333 0.169
Ge 3a 0.333 0.667 0.236
Ge 3a 0.333 0.667 0.198
Ge 3a 0.333 0.667 0.322
Ge 3a 0.000 0.000 0.049
Ge 3a 0.333 0.667 0.019
Ge 3a 0.000 0.000 0.330
Ge 3a 0.667 0.333 0.109
Ge 3a 0.333 0.667 0.056
Ge 3a 0.333 0.667 0.079
Ge 3a 0.667 0.333 0.146
Ge 3a 0.333 0.667 0.116
Mg has 12 neighbours at 2.71–3.24 Å; Ga has 4 neighbours at 2.46–2.48 Å; Ge has 4 or 7 neighbours at 2.45–2.78 Å.
Volume 22.24 Å³/atom. Energy +7.9 meV/atom.

S22, with 46 atoms in the cell that was calculated:
P1; a 4.031, b 4.031, c 72.892, α 88.4, β 88.4, γ 60.0
Mg 0.063 0.457 0.379
Mg 0.564 0.953 0.877
Ga 0.405 0.798 0.355
Ga 0.720 0.114 0.409
Ga 0.220 0.610 0.907
Ga 0.904 0.294 0.856
Ge 0.438 0.830 0.255
Ge 0.136 0.524 0.165
Ge 0.325 0.721 0.588
Ge 0.010 0.407 0.532
Ge 0.371 0.767 0.454
Ge 0.391 0.785 0.396
Ge 0.359 0.755 0.487
Ge 0.673 0.070 0.543
Ge 0.708 0.104 0.443
Ge 0.022 0.418 0.499
Ge 0.086 0.479 0.311
Ge 0.075 0.468 0.344
Ge 0.450 0.840 0.221
Ge 0.768 0.160 0.266
Ge 0.757 0.149 0.300
Ge 0.148 0.535 0.131
Ge 0.787 0.177 0.210
Ge 0.799 0.188 0.176
Ge 0.662 0.058 0.577
Ge 0.818 0.205 0.120
Ge 0.937 0.328 0.756
Ge 0.633 0.026 0.667
Ge 0.829 0.215 0.086
Ge 0.514 0.900 0.030
Ge 0.873 0.260 0.952
Ge 0.241 0.630 0.846
Ge 0.891 0.280 0.895
Ge 0.862 0.249 0.986
Ge 0.177 0.563 0.042
Ge 0.210 0.597 0.941
Ge 0.525 0.912 0.997
Ge 0.252 0.642 0.812
Ge 0.948 0.340 0.723
Ge 0.600 0.991 0.767
Ge 0.589 0.979 0.801
Ge 0.644 0.038 0.633
Ge 0.285 0.677 0.712
Ge 0.296 0.689 0.678
Ge 0.166 0.552 0.075
Ge 0.314 0.708 0.622
Mg has 7 or 9 neighbours at 2.58–3.23 Å (uncounted ones from 3.17); Ga has 4 to 7 neighbours at 2.44–3.17 Å (uncounted ones from 2.98); Ge has 4 to 7 neighbours at 2.44–2.83 Å.
Volume 22.29 Å³/atom. Energy +8.0 meV/atom.

S23, with 46 atoms in the cell that was calculated:
R3m; a 4.029, b 4.029, c 218.644, α 90.0, β 90.0, γ 120.0
Mg 3a 0.000 0.000 0.370
Mg 3a 0.000 0.000 0.538
Ga 3a 0.000 0.000 0.382
Ga 3a 0.667 0.333 0.360
Ga 3a 0.333 0.667 0.531
Ga 3a 0.667 0.333 0.548
Ge 3a 0.333 0.667 0.412
Ge 3a 0.333 0.667 0.442
Ge 3a 0.000 0.000 0.634
Ge 3a 0.667 0.333 0.652
Ge 3a 0.333 0.667 0.345
Ge 3a 0.333 0.667 0.364
Ge 3a 0.333 0.667 0.334
Ge 3a 0.333 0.667 0.649
Ge 3a 0.667 0.333 0.349
Ge 3a 0.667 0.333 0.664
Ge 3a 0.000 0.000 0.393
Ge 3a 0.333 0.667 0.377
Ge 3a 0.333 0.667 0.423
Ge 3a 0.667 0.333 0.408
Ge 3a 0.667 0.333 0.397
Ge 3a 0.333 0.667 0.453
Ge 3a 0.667 0.333 0.427
Ge 3a 0.667 0.333 0.438
Ge 3a 0.333 0.667 0.638
Ge 3a 0.000 0.000 0.457
Ge 3a 0.000 0.000 0.578
Ge 3a 0.667 0.333 0.608
Ge 3a 0.000 0.000 0.468
Ge 3a 0.000 0.000 0.486
Ge 3a 0.333 0.667 0.513
Ge 3a 0.333 0.667 0.544
Ge 3a 0.667 0.333 0.528
Ge 3a 0.333 0.667 0.501
Ge 3a 0.667 0.333 0.483
Ge 3a 0.667 0.333 0.516
Ge 3a 0.000 0.000 0.498
Ge 3a 0.667 0.333 0.559
Ge 3a 0.000 0.000 0.589
Ge 3a 0.333 0.667 0.574
Ge 3a 0.333 0.667 0.563
Ge 3a 0.000 0.000 0.623
Ge 3a 0.333 0.667 0.593
Ge 3a 0.333 0.667 0.604
Ge 3a 0.667 0.333 0.471
Ge 3a 0.667 0.333 0.619
Mg has 7 or 9 neighbours at 2.57–3.22 Å (uncounted ones from 3.18); Ga has 4 to 7 neighbours at 2.44–3.18 Å (uncounted ones from 3.22); Ge has 4 or 7 neighbours at 2.44–2.85 Å.
Volume 22.28 Å³/atom. Energy +8.4 meV/atom.

S24, with 46 atoms in the cell that was calculated:
R3m; a 4.031, b 4.031, c 218.255, α 90.0, β 90.0, γ 120.0
Mg 3a 0.000 0.000 0.269
Mg 3a 0.667 0.333 0.103
Ga 3a 0.000 0.000 0.281
Ga 3a 0.333 0.667 0.263
Ga 3a 0.333 0.667 0.114
Ga 3a 0.000 0.000 0.096
Ge 3a 0.333 0.667 0.048
Ge 3a 0.333 0.667 0.018
Ge 3a 0.667 0.333 0.326
Ge 3a 0.667 0.333 0.307
Ge 3a 0.333 0.667 0.276
Ge 3a 0.667 0.333 0.248
Ge 3a 0.667 0.333 0.259
Ge 3a 0.000 0.000 0.292
Ge 3a 0.333 0.667 0.311
Ge 3a 0.667 0.333 0.296
Ge 3a 0.000 0.000 0.233
Ge 3a 0.000 0.000 0.244
Ge 3a 0.000 0.000 0.052
Ge 3a 0.333 0.667 0.007
Ge 3a 0.333 0.667 0.229
Ge 3a 0.667 0.333 0.022
Ge 3a 0.667 0.333 0.033
Ge 3a 0.333 0.667 0.037
Ge 3a 0.333 0.667 0.322
Ge 3a 0.000 0.000 0.004
Ge 3a 0.667 0.333 0.215
Ge 3a 0.667 0.333 0.185
Ge 3a 0.333 0.667 0.158
Ge 3a 0.667 0.333 0.140
Ge 3a 0.000 0.000 0.109
Ge 3a 0.333 0.667 0.082
Ge 3a 0.333 0.667 0.093
Ge 3a 0.333 0.667 0.125
Ge 3a 0.000 0.000 0.144
Ge 3a 0.667 0.333 0.129
Ge 3a 0.667 0.333 0.067
Ge 3a 0.667 0.333 0.078
Ge 3a 0.333 0.667 0.218
Ge 3a 0.667 0.333 0.173
Ge 3a 0.000 0.000 0.063
Ge 3a 0.000 0.000 0.188
Ge 3a 0.000 0.000 0.200
Ge 3a 0.667 0.333 0.203
Ge 3a 0.000 0.000 0.155
Ge 3a 0.333 0.667 0.170
Mg has 7 or 9 neighbours at 2.56–3.22 Å (uncounted ones from 3.15); Ga has 4 to 7 neighbours at 2.43–2.89 Å; Ge has 4 or 7 neighbours at 2.43–3.15 Å (uncounted ones from 3.23).
Volume 22.26 Å³/atom. Energy +8.5 meV/atom.

S25, with 46 atoms in the cell that was calculated:
Cm; a 6.983, b 4.032, c 73.063, α 90.0, β 91.8, γ 90.0
Mg 2a 0.471 0.500 0.474
Mg 2a 0.469 0.000 0.969
Ga 2a 0.311 0.500 0.994
Ga 2a 0.459 0.500 0.439
Ga 2a 0.147 0.500 0.504
Ga 2a 0.126 0.000 0.940
Ge 2a 0.263 0.000 0.350
Ge 2a 0.067 0.500 0.261
Ge 2a 0.207 0.000 0.183
Ge 2a 0.355 0.500 0.127
Ge 2a 0.162 0.000 0.049
Ge 2a 0.310 0.000 0.492
Ge 2a 0.297 0.000 0.452
Ge 2a 0.174 0.000 0.082
Ge 2a 0.026 0.500 0.138
Ge 2a 0.492 0.000 0.038
Ge 2a 0.344 0.500 0.093
Ge 2a 0.448 0.500 0.406
Ge 2a 0.252 0.000 0.317
Ge 2a 0.100 0.500 0.361
Ge 2a 0.111 0.500 0.395
Ge 2a 0.055 0.500 0.227
Ge 2a 0.415 0.500 0.306
Ge 2a 0.404 0.500 0.272
Ge 2a 0.037 0.500 0.171
Ge 2a 0.218 0.000 0.216
Ge 2a 0.430 0.000 0.850
Ge 2a 0.234 0.500 0.761
Ge 2a 0.375 0.000 0.683
Ge 2a 0.023 0.000 0.627
Ge 2a 0.330 0.000 0.549
Ge 2a 0.482 0.000 0.004
Ge 2a 0.297 0.500 0.953
Ge 2a 0.341 0.000 0.583
Ge 2a 0.193 0.500 0.638
Ge 2a 0.159 0.500 0.538
Ge 2a 0.012 0.000 0.594
Ge 2a 0.115 0.000 0.906
Ge 2a 0.419 0.000 0.817
Ge 2a 0.267 0.500 0.861
Ge 2a 0.278 0.500 0.895
Ge 2a 0.223 0.500 0.728
Ge 2a 0.082 0.000 0.806
Ge 2a 0.071 0.000 0.772
Ge 2a 0.204 0.500 0.672
Ge 2a 0.386 0.000 0.717
Mg has 7 neighbours at 2.57–2.94 Å; Ga has 5 to 7 neighbours at 2.44–3.18 Å (uncounted ones from 2.98); Ge has 4 to 7 neighbours at 2.43–2.85 Å.
Volume 22.35 Å³/atom. Energy +8.9 meV/atom.

S26, with 23 atoms in the cell that was calculated:
P3m1; a 4.033, b 4.033, c 36.493, α 90.0, β 90.0, γ 120.0
Mg 1a 0.000 0.000 0.713
Ga 1b 0.333 0.667 0.654
Ga 1c 0.667 0.333 0.761
Ge 1a 0.000 0.000 0.051
Ge 1a 0.000 0.000 0.230
Ge 1b 0.333 0.667 0.386
Ge 1a 0.000 0.000 0.497
Ge 1c 0.667 0.333 0.680
Ge 1a 0.000 0.000 0.850
Ge 1a 0.000 0.000 0.783
Ge 1b 0.333 0.667 0.587
Ge 1c 0.667 0.333 0.475
Ge 1a 0.000 0.000 0.565
Ge 1c 0.667 0.333 0.939
Ge 1c 0.667 0.333 0.872
Ge 1b 0.333 0.667 0.029
Ge 1a 0.000 0.000 0.297
Ge 1b 0.333 0.667 0.961
Ge 1c 0.667 0.333 0.208
Ge 1c 0.667 0.333 0.140
Ge 1a 0.000 0.000 0.118
Ge 1c 0.667 0.333 0.408
Ge 1b 0.333 0.667 0.319
Mg has 7 neighbours at 2.58–2.93 Å; Ga has 6 or 7 neighbours at 2.45–3.16 Å (uncounted ones from 2.97); Ge has 4 to 6 neighbours at 2.45–2.62 Å.
Volume 22.35 Å³/atom. Energy +9.1 meV/atom.

S27, with 46 atoms in the cell that was calculated:
Cm; a 6.975, b 4.027, c 73.044, α 90.0, β 91.8, γ 90.0
Mg 2a 0.100 0.000 0.222
Mg 2a 0.432 0.500 0.719
Ga 2a 0.088 0.000 0.187
Ga 2a 0.943 0.500 0.252
Ga 2a 0.588 0.000 0.688
Ga 2a 0.609 0.000 0.750
Ge 2a 0.151 0.000 0.375
Ge 2a 0.683 0.000 0.974
Ge 2a 0.876 0.500 0.053
Ge 2a 0.895 0.500 0.109
Ge 2a 0.259 0.500 0.200
Ge 2a 0.292 0.500 0.296
Ge 2a 0.273 0.500 0.239
Ge 2a 0.076 0.000 0.153
Ge 2a 0.224 0.500 0.098
Ge 2a 0.906 0.500 0.142
Ge 2a 0.140 0.000 0.341
Ge 2a 0.955 0.500 0.285
Ge 2a 0.988 0.500 0.386
Ge 2a 0.194 0.500 0.008
Ge 2a 0.303 0.500 0.330
Ge 2a 0.012 0.000 0.963
Ge 2a 0.999 0.500 0.419
Ge 2a 0.336 0.500 0.430
Ge 2a 0.213 0.500 0.064
Ge 2a 0.864 0.500 0.019
Ge 2a 0.483 0.500 0.873
Ge 2a 0.018 0.500 0.475
Ge 2a 0.377 0.500 0.554
Ge 2a 0.225 0.000 0.599
Ge 2a 0.259 0.000 0.700
Ge 2a 0.291 0.000 0.795
Ge 2a 0.272 0.000 0.738
Ge 2a 0.577 0.000 0.654
Ge 2a 0.407 0.500 0.643
Ge 2a 0.396 0.500 0.610
Ge 2a 0.472 0.500 0.840
Ge 2a 0.620 0.000 0.784
Ge 2a 0.653 0.000 0.884
Ge 2a 0.029 0.500 0.509
Ge 2a 0.302 0.000 0.829
Ge 2a 0.347 0.500 0.464
Ge 2a 0.664 0.000 0.918
Ge 2a 0.001 0.000 0.929
Ge 2a 0.214 0.000 0.565
Ge 2a 0.366 0.500 0.520
Mg has 7 or 12 neighbours at 2.57–3.25 Å (uncounted ones from 3.18); Ga has 4 to 7 neighbours at 2.44–3.18 Å (uncounted ones from 3.25); Ge has 4 or 7 neighbours at 2.44–2.86 Å.
Volume 22.29 Å³/atom. Energy +9.2 meV/atom.

S28, with 23 atoms in the cell that was calculated:
P3m1; a 4.033, b 4.033, c 36.507, α 90.0, β 90.0, γ 120.0
Mg 1a 0.000 0.000 0.274
Ga 1b 0.333 0.667 0.323
Ga 1c 0.667 0.333 0.215
Ge 1c 0.667 0.333 0.947
Ge 1c 0.667 0.333 0.768
Ge 1b 0.333 0.667 0.612
Ge 1c 0.667 0.333 0.501
Ge 1a 0.000 0.000 0.344
Ge 1c 0.667 0.333 0.148
Ge 1b 0.333 0.667 0.241
Ge 1a 0.000 0.000 0.411
Ge 1a 0.000 0.000 0.523
Ge 1c 0.667 0.333 0.433
Ge 1a 0.000 0.000 0.059
Ge 1a 0.000 0.000 0.126
Ge 1b 0.333 0.667 0.969
Ge 1c 0.667 0.333 0.701
Ge 1b 0.333 0.667 0.037
Ge 1a 0.000 0.000 0.791
Ge 1a 0.000 0.000 0.858
Ge 1c 0.667 0.333 0.880
Ge 1a 0.000 0.000 0.590
Ge 1b 0.333 0.667 0.679
Mg has 7 neighbours at 2.58–2.93 Å; Ga has 6 or 7 neighbours at 2.45–3.17 Å (uncounted ones from 2.99); Ge has 4 to 6 neighbours at 2.43–2.62 Å.
Volume 22.36 Å³/atom. Energy +9.2 meV/atom.

S29, with 46 atoms in the cell that was calculated:
Cm; a 6.979, b 4.029, c 72.938, α 90.0, β 91.8, γ 90.0
Mg 2a 0.929 0.500 0.379
Mg 2a 0.593 0.000 0.877
Ga 2a 0.755 0.000 0.355
Ga 2a 0.606 0.500 0.409
Ga 2a 0.770 0.500 0.907
Ga 2a 0.919 0.000 0.856
Ge 2a 0.721 0.000 0.255
Ge 2a 0.857 0.500 0.165
Ge 2a 0.832 0.000 0.588
Ge 2a 0.980 0.500 0.532
Ge 2a 0.787 0.000 0.454
Ge 2a 0.768 0.000 0.396
Ge 2a 0.798 0.000 0.487
Ge 2a 0.651 0.500 0.543
Ge 2a 0.617 0.500 0.443
Ge 2a 0.969 0.500 0.498
Ge 2a 0.906 0.500 0.311
Ge 2a 0.918 0.500 0.344
Ge 2a 0.710 0.000 0.221
Ge 2a 0.558 0.500 0.266
Ge 2a 0.569 0.500 0.300
Ge 2a 0.846 0.500 0.131
Ge 2a 0.539 0.500 0.210
Ge 2a 0.528 0.500 0.176
Ge 2a 0.662 0.500 0.577
Ge 2a 0.509 0.500 0.120
Ge 2a 0.554 0.000 0.756
Ge 2a 0.692 0.500 0.667
Ge 2a 0.997 0.000 0.086
Ge 2a 0.645 0.000 0.031
Ge 2a 0.952 0.000 0.952
Ge 2a 0.749 0.500 0.846
Ge 2a 0.932 0.000 0.895
Ge 2a 0.963 0.000 0.986
Ge 2a 0.815 0.500 0.042
Ge 2a 0.781 0.500 0.941
Ge 2a 0.633 0.000 0.997
Ge 2a 0.739 0.500 0.812
Ge 2a 0.543 0.000 0.722
Ge 2a 0.891 0.000 0.767
Ge 2a 0.902 0.000 0.801
Ge 2a 0.681 0.500 0.633
Ge 2a 0.873 0.000 0.711
Ge 2a 0.862 0.000 0.678
Ge 2a 0.827 0.500 0.075
Ge 2a 0.844 0.000 0.622
Mg has 7 or 9 neighbours at 2.58–3.22 Å (uncounted ones from 3.17); Ga has 4 to 7 neighbours at 2.44–3.17 Å (uncounted ones from 2.98); Ge has 4 to 7 neighbours at 2.43–2.82 Å.
Volume 22.28 Å³/atom. Energy +9.3 meV/atom.

S30, with 23 atoms in the cell that was calculated:
P3m1; a 4.030, b 4.030, c 36.531, α 90.0, β 90.0, γ 120.0
Mg 1a 0.000 0.000 0.724
Ga 1a 0.000 0.000 0.654
Ga 1c 0.667 0.333 0.783
Ge 1c 0.667 0.333 0.051
Ge 1c 0.667 0.333 0.230
Ge 1a 0.000 0.000 0.386
Ge 1c 0.667 0.333 0.498
Ge 1b 0.333 0.667 0.680
Ge 1c 0.667 0.333 0.851
Ge 1b 0.333 0.667 0.758
Ge 1a 0.000 0.000 0.587
Ge 1b 0.333 0.667 0.476
Ge 1c 0.667 0.333 0.565
Ge 1b 0.333 0.667 0.940
Ge 1b 0.333 0.667 0.873
Ge 1a 0.000 0.000 0.029
Ge 1c 0.667 0.333 0.297
Ge 1a 0.000 0.000 0.962
Ge 1b 0.333 0.667 0.208
Ge 1b 0.333 0.667 0.140
Ge 1c 0.667 0.333 0.118
Ge 1b 0.333 0.667 0.408
Ge 1a 0.000 0.000 0.319
Mg has 7 neighbours at 2.57–2.82 Å; Ga has 5 or 7 neighbours at 2.44–3.18 Å; Ge has 4 or 7 neighbours at 2.44–2.85 Å.
Volume 22.34 Å³/atom. Energy +9.6 meV/atom.

S31, with 46 atoms in the cell that was calculated:
Cm; a 6.978, b 4.029, c 72.928, α 90.0, β 91.8, γ 90.0
Mg 2a 0.165 0.500 0.874
Mg 2a 0.830 0.000 0.377
Ga 2a 0.176 0.500 0.909
Ga 2a 0.992 0.000 0.855
Ga 2a 0.173 0.000 0.408
Ga 2a 0.153 0.000 0.346
Ge 2a 0.114 0.500 0.722
Ge 2a 0.913 0.500 0.121
Ge 2a 0.721 0.000 0.043
Ge 2a 0.369 0.000 0.987
Ge 2a 0.005 0.000 0.895
Ge 2a 0.974 0.000 0.800
Ge 2a 0.322 0.000 0.845
Ge 2a 0.188 0.500 0.943
Ge 2a 0.039 0.000 0.998
Ge 2a 0.358 0.000 0.954
Ge 2a 0.126 0.500 0.755
Ge 2a 0.311 0.000 0.811
Ge 2a 0.277 0.000 0.711
Ge 2a 0.902 0.500 0.088
Ge 2a 0.963 0.000 0.766
Ge 2a 0.583 0.500 0.132
Ge 2a 0.266 0.000 0.677
Ge 2a 0.929 0.000 0.666
Ge 2a 0.550 0.500 0.032
Ge 2a 0.732 0.000 0.077
Ge 2a 0.942 0.500 0.211
Ge 2a 0.247 0.000 0.621
Ge 2a 0.887 0.000 0.542
Ge 2a 0.038 0.500 0.497
Ge 2a 0.003 0.500 0.396
Ge 2a 0.971 0.500 0.301
Ge 2a 0.990 0.500 0.358
Ge 2a 0.185 0.000 0.441
Ge 2a 0.856 0.000 0.453
Ge 2a 0.867 0.000 0.486
Ge 2a 0.790 0.000 0.256
Ge 2a 0.142 0.000 0.312
Ge 2a 0.779 0.000 0.222
Ge 2a 0.235 0.000 0.587
Ge 2a 0.960 0.500 0.267
Ge 2a 0.917 0.000 0.632
Ge 2a 0.931 0.500 0.177
Ge 2a 0.594 0.500 0.166
Ge 2a 0.049 0.500 0.531
Ge 2a 0.898 0.000 0.576
Mg has 7 or 12 neighbours at 2.56–3.25 Å (uncounted ones from 3.15); Ga has 4 to 7 neighbours at 2.43–2.88 Å; Ge has 4 or 7 neighbours at 2.43–3.15 Å.
Volume 22.27 Å³/atom. Energy +9.7 meV/atom.

S32, with 46 atoms in the cell that was calculated:
Cm; a 6.977, b 4.028, c 72.970, α 90.0, β 91.8, γ 90.0
Mg 2a 0.423 0.000 0.379
Mg 2a 0.090 0.500 0.876
Ga 2a 0.411 0.000 0.344
Ga 2a 0.099 0.000 0.409
Ga 2a 0.266 0.000 0.907
Ga 2a 0.416 0.500 0.856
Ge 2a 0.215 0.500 0.255
Ge 2a 0.351 0.000 0.165
Ge 2a 0.326 0.500 0.588
Ge 2a 0.474 0.000 0.532
Ge 2a 0.280 0.500 0.454
Ge 2a 0.262 0.500 0.396
Ge 2a 0.291 0.500 0.487
Ge 2a 0.144 0.000 0.543
Ge 2a 0.110 0.000 0.443
Ge 2a 0.462 0.000 0.498
Ge 2a 0.400 0.000 0.310
Ge 2a 0.249 0.500 0.357
Ge 2a 0.203 0.500 0.221
Ge 2a 0.052 0.000 0.266
Ge 2a 0.063 0.000 0.299
Ge 2a 0.340 0.000 0.131
Ge 2a 0.033 0.000 0.210
Ge 2a 0.022 0.000 0.176
Ge 2a 0.156 0.000 0.577
Ge 2a 0.003 0.000 0.120
Ge 2a 0.049 0.500 0.756
Ge 2a 0.185 0.000 0.666
Ge 2a 0.492 0.500 0.086
Ge 2a 0.140 0.500 0.030
Ge 2a 0.448 0.500 0.952
Ge 2a 0.246 0.000 0.846
Ge 2a 0.429 0.500 0.894
Ge 2a 0.459 0.500 0.986
Ge 2a 0.311 0.000 0.041
Ge 2a 0.277 0.000 0.941
Ge 2a 0.129 0.500 0.997
Ge 2a 0.235 0.000 0.812
Ge 2a 0.037 0.500 0.722
Ge 2a 0.386 0.500 0.767
Ge 2a 0.398 0.500 0.801
Ge 2a 0.175 0.000 0.633
Ge 2a 0.367 0.500 0.711
Ge 2a 0.356 0.500 0.678
Ge 2a 0.322 0.000 0.075
Ge 2a 0.337 0.500 0.621
Mg has 7 or 9 neighbours at 2.57–3.22 Å (uncounted ones from 3.18); Ga has 4 to 7 neighbours at 2.44–3.18 Å (uncounted ones from 3.22); Ge has 4 or 7 neighbours at 2.44–2.86 Å.
Volume 22.28 Å³/atom. Energy +10.0 meV/atom.

S33, with 46 atoms in the cell that was calculated:
Cm; a 72.819, b 4.027, c 6.979, α 90.0, β 91.8, γ 90.0
Mg 2a 0.934 0.500 0.153
Mg 2a 0.934 0.000 0.652
Ga 2a 0.954 0.000 0.324
Ga 2a 0.904 0.000 0.979
Ga 2a 0.965 0.000 0.998
Ga 2a 0.903 0.500 0.473
Ge 2a 0.780 0.500 0.102
Ge 2a 0.678 0.000 0.234
Ge 2a 0.600 0.500 0.041
Ge 2a 0.544 0.000 0.190
Ge 2a 0.954 0.500 0.825
Ge 2a 0.858 0.500 0.795
Ge 2a 0.915 0.500 0.811
Ge 2a 0.999 0.500 0.508
Ge 2a 0.589 0.500 0.370
Ge 2a 0.510 0.000 0.176
Ge 2a 0.813 0.500 0.113
Ge 2a 0.870 0.000 0.965
Ge 2a 0.768 0.500 0.764
Ge 2a 0.644 0.000 0.223
Ge 2a 0.825 0.500 0.784
Ge 2a 0.689 0.000 0.571
Ge 2a 0.735 0.500 0.753
Ge 2a 0.723 0.500 0.083
Ge 2a 0.600 0.000 0.541
Ge 2a 0.633 0.000 0.552
Ge 2a 0.780 0.000 0.602
Ge 2a 0.678 0.500 0.734
Ge 2a 0.555 0.500 0.359
Ge 2a 0.544 0.500 0.688
Ge 2a 0.965 0.500 0.493
Ge 2a 0.858 0.000 0.294
Ge 2a 0.916 0.000 0.316
Ge 2a 0.999 0.000 0.006
Ge 2a 0.555 0.000 0.860
Ge 2a 0.510 0.500 0.678
Ge 2a 0.814 0.000 0.613
Ge 2a 0.869 0.500 0.465
Ge 2a 0.768 0.000 0.265
Ge 2a 0.644 0.500 0.723
Ge 2a 0.825 0.000 0.283
Ge 2a 0.689 0.500 0.071
Ge 2a 0.735 0.000 0.253
Ge 2a 0.723 0.000 0.583
Ge 2a 0.588 0.000 0.871
Ge 2a 0.633 0.500 0.052
Mg has 6 or 12 neighbours at 2.66–3.24 Å (uncounted ones from 3.23); Ga has 4 to 7 neighbours at 2.43–3.21 Å (uncounted ones from 3.24); Ge has 4 or 7 neighbours at 2.44–2.81 Å.
Volume 22.23 Å³/atom. Energy +10.2 meV/atom.

S80, with 46 atoms in the cell that was calculated:
P1; a 4.027, b 6.943, c 36.713, α 86.4, β 87.2, γ 89.9
Mg 0.716 0.897 0.281
Mg 0.369 0.432 0.273
Ga 0.339 0.668 0.346
Ga 0.359 0.791 0.216
Ga 0.036 0.170 0.321
Ga 0.773 0.264 0.216
Ge 0.423 0.870 0.949
Ge 0.503 0.928 0.770
Ge 0.069 0.814 0.613
Ge 0.110 0.851 0.503
Ge 0.861 0.532 0.315
Ge 0.349 0.807 0.149
Ge 0.860 0.602 0.237
Ge 0.182 0.553 0.411
Ge 0.603 0.675 0.524
Ge 0.134 0.870 0.437
Ge 0.881 0.000 0.059
Ge 0.857 0.979 0.126
Ge 0.913 0.696 0.971
Ge 0.532 0.950 0.703
Ge 0.881 0.673 0.038
Ge 0.494 0.587 0.792
Ge 0.464 0.565 0.859
Ge 0.453 0.891 0.882
Ge 0.578 0.653 0.592
Ge 0.042 0.791 0.680
Ge 0.925 0.370 0.948
Ge 0.004 0.428 0.770
Ge 0.575 0.313 0.614
Ge 0.632 0.352 0.500
Ge 0.517 0.019 0.349
Ge 0.822 0.301 0.149
Ge 0.237 0.100 0.246
Ge 0.640 0.043 0.414
Ge 0.120 0.180 0.524
Ge 0.667 0.377 0.433
Ge 0.370 0.501 0.060
Ge 0.335 0.477 0.127
Ge 0.416 0.197 0.971
Ge 0.034 0.450 0.703
Ge 0.389 0.175 0.037
Ge 0.993 0.087 0.792
Ge 0.963 0.065 0.859
Ge 0.955 0.391 0.881
Ge 0.085 0.156 0.591
Ge 0.544 0.291 0.681
Mg has 7 or 8 neighbours at 2.58–3.11 Å (uncounted ones from 3.15); Ga has 5 or 6 neighbours at 2.44–3.25 Å; Ge has 4 to 7 neighbours at 2.43–2.90 Å (uncounted ones from 2.90).
Volume 22.24 Å³/atom. Energy +15.0 meV/atom.

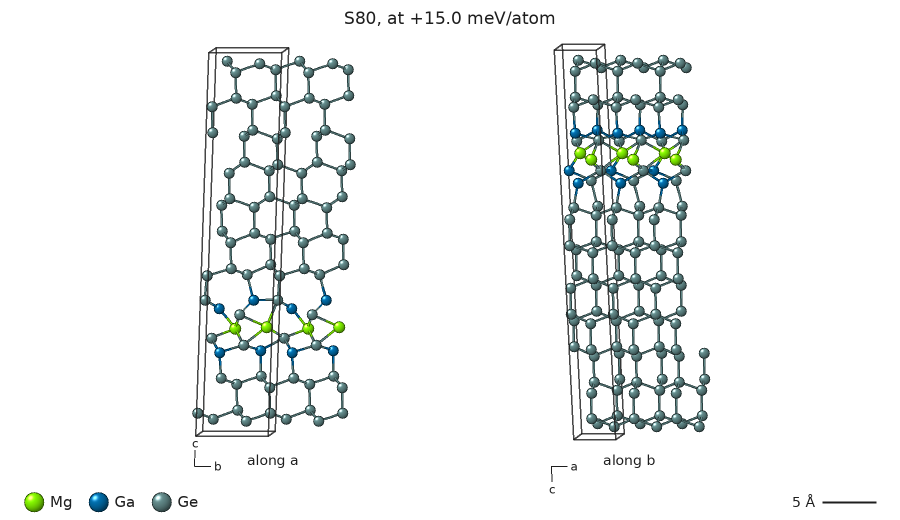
S80, at +15.0 meV/atom, seen along a (left) and along b (right), with its conventional cell outlined.

S109, with 46 atoms in the cell that was calculated:
P1; a 4.006, b 6.927, c 36.913, α 94.3, β 92.2, γ 90.1
Mg 0.620 0.742 0.270
Mg 0.641 0.125 0.332
Ga 0.095 0.776 0.332
Ga 0.565 0.525 0.332
Ga 0.861 0.450 0.222
Ga 0.036 0.392 0.289
Ge 0.749 0.380 0.020
Ge 0.689 0.975 0.842
Ge 0.134 0.746 0.686
Ge 0.594 0.871 0.576
Ge 0.032 0.642 0.421
Ge 0.338 0.603 0.198
Ge 0.064 0.669 0.488
Ge 0.602 0.544 0.597
Ge 0.525 0.470 0.397
Ge 0.571 0.844 0.509
Ge 0.311 0.591 0.131
Ge 0.728 0.353 0.953
Ge 0.256 0.223 0.042
Ge 0.273 0.250 0.108
Ge 0.665 0.948 0.775
Ge 0.220 0.177 0.930
Ge 0.197 0.150 0.864
Ge 0.626 0.571 0.664
Ge 0.157 0.773 0.753
Ge 0.259 0.880 0.020
Ge 0.190 0.475 0.842
Ge 0.634 0.247 0.687
Ge 0.094 0.368 0.575
Ge 0.532 0.140 0.419
Ge 0.761 0.120 0.197
Ge 0.563 0.165 0.486
Ge 0.102 0.046 0.598
Ge 0.027 0.960 0.394
Ge 0.071 0.342 0.508
Ge 0.140 0.022 0.283
Ge 0.777 0.090 0.130
Ge 0.262 0.950 0.216
Ge 0.232 0.853 0.953
Ge 0.767 0.721 0.042
Ge 0.799 0.748 0.109
Ge 0.166 0.449 0.775
Ge 0.724 0.677 0.930
Ge 0.699 0.651 0.864
Ge 0.126 0.072 0.664
Ge 0.658 0.274 0.753
Mg has 9 or 10 neighbours at 2.72–3.36 Å (uncounted ones from 3.31); Ga has 5 to 9 neighbours at 2.41–3.26 Å; Ge has 4 to 7 neighbours at 2.41–3.02 Å.
Volume 22.19 Å³/atom. Energy +17.0 meV/atom.

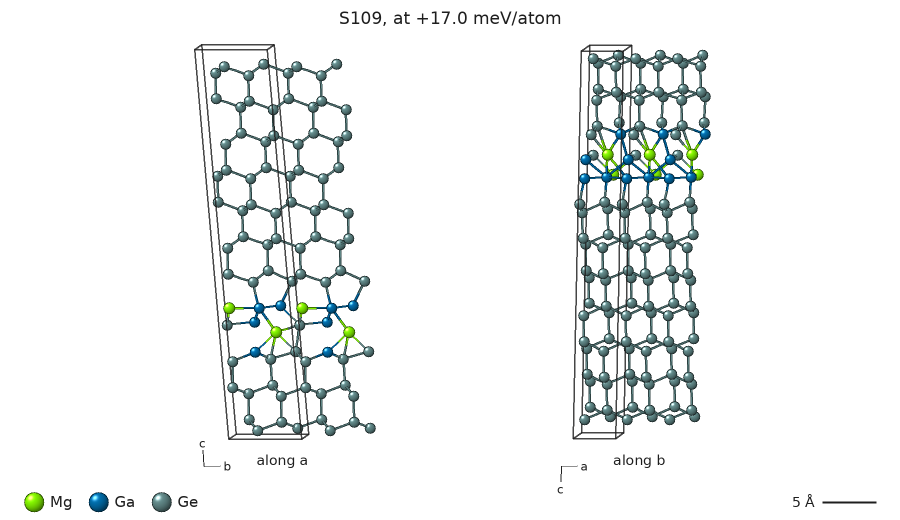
S109, at +17.0 meV/atom, seen along a (left) and along b (right), with its conventional cell outlined.

The lowest state's formation energy from the elements is -0.003 eV per atom. It lies at +17.5 meV/atom against the lowest mixture of the competing phases that were tried. At 0 K in this potential, MgGa2Ge20 is unstable against decomposition into Mg2Ge, Ga and Ge. In this potential, at 100, 200, 300, 450, 600, 750 and 900 K MgGa2Ge20 is unstable, and would split into Ga, Ge and Mg2Ge.
